# The electronic structure of Ba2Ge3Br16, state by state

The nominal charges in Ba2Ge3Br16 are Ba +2, Ge +4 and Br -1. A search with a learned interatomic potential found its low states, of which a few were chosen to stand for the rest. The states were relaxed in DFT (VASP 6.6.1, r²SCAN+rVV10, PAW, a cutoff of 600 eV, no spin-orbit coupling and no U), keeping their symmetry. They were picked by the potential's energies, as the lowest states of the close polymorphs and of some unlike ones, so some low states are left out. The relaxations used a coarser k-mesh than the final energies and bands. A structure is given by its space group, its conventional cell in Å and degrees, and one atom of each site, with its Wyckoff position and fractional coordinates. Wave vectors and meshes refer to the primitive cell that was calculated, which isn't always the one printed. An atom's neighbours are those within 1.2 times the distance of its nearest, with each distance scaled by the two atoms' covalent radii, and any within the sum of those radii.

S1, an ordered state, has 42 atoms in the cell that was calculated.
Its relaxation, from the learned potential's structure, with the volume in Å³/atom, the pressure in GPa, the largest force in eV/Å and the energy in meV/atom above the last step's:
35.361 +0.70 0.292 +2.00
36.073 +0.49 0.288 +2.05
35.648 +0.02 0.025 0.00
Relaxed:
P1; a 8.233, b 8.304, c 22.267, α 95.3, β 99.0, γ 90.0
Ba 0.009 0.341 0.541
Ba 0.909 0.818 0.448
Ba 0.509 0.732 0.541
Ba 0.409 0.209 0.448
Ge 0.976 0.338 0.759
Ge 0.941 0.704 0.231
Ge 0.082 0.897 0.993
Ge 0.475 0.841 0.758
Ge 0.442 0.207 0.231
Ge 0.582 0.396 0.993
Br 0.909 0.692 0.587
Br 0.192 0.553 0.448
Br 0.692 0.473 0.448
Br 0.409 0.403 0.587
Br 0.228 0.813 0.696
Br 0.680 0.829 0.698
Br 0.012 0.576 0.820
Br 0.998 0.127 0.818
Br 0.689 0.215 0.294
Br 0.237 0.219 0.291
Br 0.927 0.461 0.173
Br 0.901 0.915 0.172
Br 0.330 0.379 0.933
Br 0.781 0.387 0.932
Br 0.100 0.139 0.051
Br 0.116 0.685 0.052
Br 0.008 0.147 0.402
Br 0.509 0.858 0.402
Br 0.225 0.996 0.541
Br 0.725 0.076 0.541
Br 0.729 0.336 0.696
Br 0.180 0.320 0.698
Br 0.498 0.082 0.818
Br 0.511 0.634 0.820
Br 0.188 0.736 0.294
Br 0.737 0.710 0.292
Br 0.415 0.967 0.171
Br 0.414 0.422 0.174
Br 0.829 0.875 0.933
Br 0.281 0.887 0.932
Br 0.604 0.637 0.052
Br 0.614 0.182 0.051
Ba has 8 Br at 3.16–3.58 Å; Ge has 4 Br at 2.28–2.31 Å.
By those neighbours, the Ba polyhedra share corners, edges and faces with one another and form sheets; no two Ge share an anion. All the bonds between cations and anions together form isolated groups and sheets.

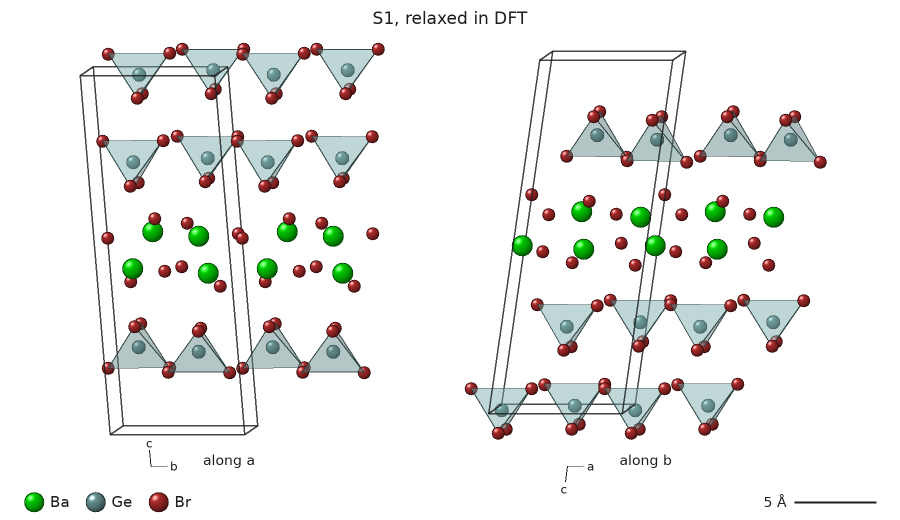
S1, relaxed in DFT, seen along a (left) and along b (right), with its conventional cell outlined. Polyhedra are drawn round Ge, and the bonds of Ba are left out.

Volume 35.65 Å³/atom. Energy 0.0 meV/atom above DFT's lowest, where the learned potential had 0.0 above its own lowest of these.
On the final k-mesh, 3×3×1, the largest force is 0.027 eV/Å.
The gap is 2.65 eV, and direct.
The valence top lies at k = (0.000, 0.000, 0.000) in the calculated cell's axes, and is 97% Br p. Its inverse masses along x, y and z are 0.39, 0.71 and 0.00 per electron mass.
The conduction bottom lies at k = (0.000, 0.000, 0.000) in the calculated cell's axes, and is 56% Br p, 34% Ge s, 7% Br s and 3% Br d. Its inverse masses along x, y and z are 0.62, 1.49 and 0.20 per electron mass.
The relaxation and the bands in r²SCAN+rVV10 took 3841 s on 16 CPU cores (AMD EPYC).
In our DFT code, on that code's own k-mesh, r²SCAN without rVV10 gives a gap of 2.68 eV and the hybrid with 31.0% exact exchange 4.76 eV. That share is 1/ε∞, with ε∞ = 3.22 from r²SCAN's linear response for this state. Adding the shift gives 4.73 eV.
The bands nearest the valence top, in eV from it:
Γ: -0.49 -0.40 -0.29 -0.23 -0.20 -0.09 -0.02 0.00 2.65 2.78 2.82 2.89 2.90 3.00 4.86 5.03
X: -0.34 -0.34 -0.31 -0.31 -0.17 -0.17 -0.07 -0.07 2.86 2.88 3.01 3.02 3.08 3.08 4.99 4.99
Y: -0.38 -0.38 -0.21 -0.21 -0.14 -0.14 -0.07 -0.07 2.77 2.79 2.94 2.94 3.01 3.01 5.16 5.16
Z: -0.48 -0.40 -0.31 -0.23 -0.20 -0.09 -0.02 0.00 2.66 2.78 2.82 2.90 2.90 2.98 4.85 5.04
R_2: -0.30 -0.30 -0.26 -0.26 -0.13 -0.13 -0.02 -0.01 2.92 3.05 3.08 3.08 3.08 3.21 5.25 5.26
T_2: -0.38 -0.38 -0.21 -0.21 -0.14 -0.14 -0.07 -0.07 2.77 2.79 2.94 2.94 3.01 3.02 5.16 5.16
U_2: -0.34 -0.34 -0.31 -0.31 -0.17 -0.17 -0.07 -0.07 2.86 2.88 3.01 3.02 3.08 3.08 4.99 4.99
V_2: -0.30 -0.30 -0.26 -0.26 -0.13 -0.13 -0.02 -0.02 2.92 3.05 3.08 3.08 3.08 3.21 5.25 5.26
0.2 of the way from Γ to X: -0.50 -0.38 -0.30 -0.24 -0.20 -0.09 -0.03 -0.01 2.69 2.76 2.88 2.90 2.91 3.00 4.86 5.06
0.4 of the way from Γ to X: -0.46 -0.35 -0.32 -0.26 -0.19 -0.08 -0.06 -0.04 2.76 2.77 2.93 2.94 2.97 3.00 4.86 5.15
0.6 of the way from Γ to X: -0.40 -0.34 -0.32 -0.29 -0.20 -0.10 -0.07 -0.06 2.79 2.87 2.95 2.97 3.00 3.05 4.88 5.20
0.8 of the way from Γ to X: -0.35 -0.34 -0.31 -0.30 -0.19 -0.14 -0.07 -0.06 2.83 2.90 3.00 3.00 3.02 3.09 4.92 5.08
0.2 of the way from Y to Γ: -0.41 -0.37 -0.25 -0.18 -0.16 -0.12 -0.08 -0.05 2.76 2.79 2.94 2.94 2.98 3.03 5.11 5.20
0.4 of the way from Y to Γ: -0.46 -0.39 -0.27 -0.20 -0.16 -0.12 -0.07 -0.04 2.73 2.79 2.92 2.93 2.94 3.02 5.03 5.24
0.6 of the way from Y to Γ: -0.49 -0.40 -0.28 -0.22 -0.18 -0.12 -0.03 -0.02 2.70 2.78 2.88 2.91 2.92 3.01 4.94 5.15
0.8 of the way from Y to Γ: -0.49 -0.40 -0.28 -0.23 -0.20 -0.10 -0.02 -0.01 2.67 2.78 2.84 2.89 2.90 3.00 4.88 5.06
0.2 of the way from Γ to Z: -0.49 -0.40 -0.29 -0.23 -0.20 -0.09 -0.02 0.00 2.65 2.78 2.82 2.89 2.90 3.00 4.86 5.03
0.4 of the way from Γ to Z: -0.49 -0.40 -0.29 -0.23 -0.20 -0.09 -0.02 0.00 2.65 2.78 2.82 2.89 2.90 2.99 4.86 5.03
0.6 of the way from Γ to Z: -0.48 -0.40 -0.30 -0.23 -0.20 -0.09 -0.02 0.00 2.66 2.78 2.82 2.89 2.90 2.99 4.85 5.03
0.8 of the way from Γ to Z: -0.48 -0.40 -0.31 -0.23 -0.20 -0.09 -0.02 0.00 2.66 2.78 2.82 2.90 2.90 2.98 4.85 5.04
0.2 of the way from R_2 to Γ: -0.34 -0.33 -0.25 -0.23 -0.14 -0.13 -0.03 -0.01 2.91 3.00 3.06 3.06 3.09 3.17 5.20 5.25
0.4 of the way from R_2 to Γ: -0.40 -0.37 -0.25 -0.22 -0.17 -0.13 -0.04 -0.01 2.87 2.90 3.01 3.02 3.07 3.08 5.08 5.24
0.6 of the way from R_2 to Γ: -0.44 -0.38 -0.28 -0.23 -0.19 -0.12 -0.04 -0.02 2.78 2.82 2.95 2.96 2.96 3.04 4.96 5.24
0.8 of the way from R_2 to Γ: -0.50 -0.39 -0.29 -0.23 -0.19 -0.10 -0.02 -0.02 2.69 2.79 2.86 2.91 2.91 3.01 4.88 5.09
0.2 of the way from Γ to T_2: -0.49 -0.40 -0.29 -0.23 -0.19 -0.10 -0.02 -0.01 2.67 2.78 2.84 2.89 2.90 3.00 4.88 5.06
0.4 of the way from Γ to T_2: -0.49 -0.41 -0.28 -0.22 -0.18 -0.12 -0.03 -0.02 2.70 2.78 2.88 2.91 2.92 3.01 4.94 5.15
0.6 of the way from Γ to T_2: -0.46 -0.39 -0.27 -0.20 -0.16 -0.12 -0.07 -0.03 2.73 2.79 2.92 2.93 2.94 3.02 5.02 5.25
0.8 of the way from Γ to T_2: -0.41 -0.38 -0.25 -0.18 -0.16 -0.12 -0.09 -0.05 2.76 2.79 2.93 2.94 2.98 3.02 5.10 5.20
0.2 of the way from U_2 to Γ: -0.35 -0.34 -0.31 -0.30 -0.19 -0.14 -0.07 -0.06 2.83 2.90 2.99 3.00 3.03 3.09 4.92 5.08
0.4 of the way from U_2 to Γ: -0.40 -0.34 -0.32 -0.29 -0.20 -0.10 -0.07 -0.06 2.79 2.87 2.96 2.97 3.00 3.04 4.88 5.20
0.6 of the way from U_2 to Γ: -0.46 -0.35 -0.32 -0.26 -0.19 -0.08 -0.06 -0.04 2.76 2.77 2.93 2.94 2.97 2.99 4.87 5.15
0.8 of the way from U_2 to Γ: -0.50 -0.38 -0.30 -0.24 -0.20 -0.09 -0.03 -0.01 2.69 2.76 2.88 2.90 2.91 3.00 4.86 5.06
0.2 of the way from Γ to V_2: -0.50 -0.39 -0.29 -0.23 -0.19 -0.10 -0.02 -0.02 2.70 2.75 2.90 2.90 2.92 2.99 4.88 5.09
0.4 of the way from Γ to V_2: -0.44 -0.38 -0.28 -0.23 -0.19 -0.12 -0.04 -0.02 2.77 2.84 2.94 2.96 2.99 3.02 4.96 5.24
0.6 of the way from Γ to V_2: -0.40 -0.37 -0.25 -0.22 -0.16 -0.13 -0.04 -0.01 2.85 2.94 3.00 3.01 3.03 3.11 5.08 5.23
0.8 of the way from Γ to V_2: -0.34 -0.33 -0.25 -0.23 -0.15 -0.13 -0.03 -0.01 2.92 2.96 3.06 3.06 3.12 3.15 5.20 5.24
The density of states per eV and atom, smeared by 0.1 eV, against the energy in eV from the valence top. An orbital's share counts only what lies in the atoms' spheres. Energies with no states are left out. Columns: total, Ge s, Ge p, Br s, Br p, Br d, Ba d, Ba f.
-8.0: 0.17 0.06 0.00 0.03 0.03 0.00 0.00 0.00
-7.8: 1.11 0.42 0.00 0.17 0.21 0.01 0.00 0.00
-7.6: 0.17 0.06 0.00 0.03 0.03 0.00 0.00 0.00
-4.2: 0.23 0.00 0.03 0.00 0.10 0.00 0.00 0.00
-4.0: 1.35 0.00 0.19 0.02 0.60 0.01 0.00 0.00
-3.8: 1.84 0.00 0.27 0.03 0.84 0.01 0.00 0.00
-3.6: 0.83 0.00 0.13 0.02 0.38 0.01 0.00 0.00
-3.4: 0.03 0.00 0.00 0.00 0.01 0.00 0.00 0.00
-2.6: 0.02 0.00 0.00 0.00 0.01 0.00 0.00 0.00
-2.4: 0.31 0.00 0.00 0.00 0.16 0.00 0.00 0.00
-2.2: 1.40 0.00 0.00 0.00 0.74 0.00 0.00 0.00
-2.0: 1.40 0.00 0.01 0.00 0.76 0.00 0.00 0.00
-1.8: 1.25 0.00 0.01 0.00 0.68 0.00 0.00 0.00
-1.6: 1.53 0.00 0.01 0.00 0.84 0.00 0.01 0.00
-1.4: 1.83 0.00 0.01 0.00 1.06 0.00 0.00 0.00
-1.2: 2.04 0.00 0.00 0.00 1.23 0.00 0.00 0.00
-1.0: 2.12 0.00 0.00 0.00 1.31 0.00 0.00 0.00
-0.8: 2.01 0.00 0.00 0.00 1.27 0.00 0.00 0.00
-0.6: 1.11 0.00 0.00 0.00 0.68 0.00 0.00 0.00
-0.4: 0.76 0.00 0.00 0.00 0.45 0.00 0.00 0.00
-0.2: 0.83 0.00 0.00 0.00 0.50 0.00 0.00 0.00
0.0: 0.50 0.00 0.00 0.00 0.31 0.00 0.00 0.00
0.2: 0.03 0.00 0.00 0.00 0.02 0.00 0.00 0.00
2.6: 0.06 0.01 0.00 0.00 0.02 0.00 0.00 0.00
2.8: 0.41 0.11 0.00 0.01 0.18 0.01 0.00 0.00
3.0: 0.77 0.20 0.00 0.02 0.34 0.02 0.00 0.00
3.2: 0.19 0.05 0.00 0.01 0.09 0.00 0.00 0.00
4.8: 0.05 0.00 0.00 0.00 0.00 0.00 0.01 0.00
5.0: 0.15 0.00 0.01 0.00 0.01 0.01 0.02 0.00
5.2: 0.38 0.00 0.04 0.01 0.03 0.02 0.04 0.00
5.4: 0.70 0.00 0.14 0.02 0.09 0.04 0.02 0.00
5.6: 1.14 0.00 0.25 0.04 0.16 0.07 0.03 0.00
5.8: 1.23 0.00 0.27 0.04 0.18 0.08 0.03 0.00
6.0: 1.23 0.00 0.25 0.03 0.18 0.07 0.05 0.00
6.2: 0.65 0.00 0.08 0.01 0.07 0.03 0.06 0.00
6.4: 0.52 0.00 0.01 0.01 0.04 0.02 0.08 0.00
6.6: 0.54 0.00 0.01 0.01 0.04 0.02 0.09 0.00
6.8: 0.68 0.00 0.01 0.02 0.04 0.02 0.13 0.00
7.0: 0.60 0.00 0.01 0.01 0.04 0.02 0.12 0.00
7.2: 0.61 0.00 0.01 0.01 0.04 0.02 0.12 0.00
7.4: 0.48 0.00 0.00 0.01 0.04 0.02 0.09 0.00
7.6: 0.35 0.00 0.00 0.01 0.03 0.01 0.06 0.00
7.8: 0.43 0.00 0.00 0.01 0.04 0.02 0.06 0.00
8.0: 0.56 0.00 0.00 0.02 0.04 0.03 0.06 0.01
8.2: 0.61 0.00 0.01 0.02 0.05 0.03 0.04 0.01
8.4: 0.60 0.00 0.01 0.01 0.04 0.04 0.02 0.01
8.6: 0.94 0.00 0.02 0.02 0.07 0.08 0.03 0.02
8.8: 1.04 0.00 0.03 0.02 0.07 0.09 0.02 0.02
9.0: 1.14 0.00 0.03 0.02 0.08 0.11 0.02 0.03
9.2: 1.18 0.00 0.04 0.01 0.08 0.12 0.02 0.05
9.4: 1.27 0.00 0.04 0.01 0.09 0.13 0.02 0.06
9.6: 1.18 0.00 0.03 0.01 0.09 0.12 0.02 0.09

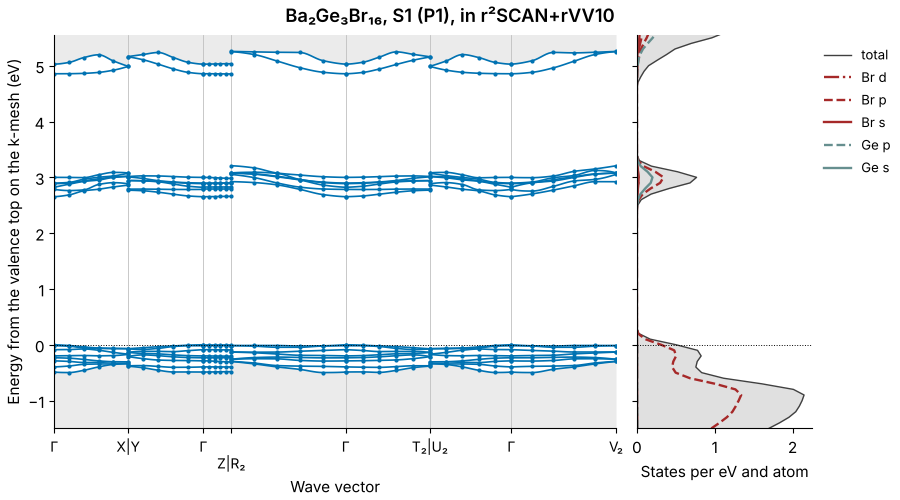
Bands and density of states of S1, in its cell of 42 atoms. The gap is 2.65 eV and direct. The valence top lies at Γ with most weight on Br p, and the conduction bottom at Γ with most on Br p. Dots are calculated levels and lines join them in order of energy; only 16 bands round the valence top were kept, and any others lie in the grey areas.

S167, an ordered state, has 42 atoms in the cell that was calculated.
Relaxed:
P1; a 8.303, b 9.696, c 20.240, α 100.5, β 92.0, γ 90.2
Ba 0.149 0.488 0.486
Ba 0.637 0.765 0.506
Ba 0.648 0.286 0.561
Ba 0.149 0.011 0.552
Ge 0.082 0.082 0.240
Ge 0.029 0.932 0.779
Ge 0.500 0.551 0.270
Ge 0.536 0.374 0.801
Ge 0.055 0.473 0.996
Ge 0.571 0.908 0.041
Br 0.274 0.764 0.438
Br 0.773 0.457 0.447
Br 0.254 0.805 0.752
Br 0.025 0.332 0.604
Br 0.285 0.352 0.013
Br 0.583 0.107 0.121
Br 0.572 0.712 0.088
Br 0.838 0.339 0.013
Br 0.053 0.678 0.072
Br 0.041 0.518 0.890
Br 0.342 0.911 0.975
Br 0.787 0.909 0.974
Br 0.426 0.391 0.335
Br 0.746 0.406 0.734
Br 0.908 0.894 0.220
Br 0.820 0.026 0.463
Br 0.981 0.088 0.707
Br 0.972 0.739 0.587
Br 0.326 0.009 0.275
Br 0.810 0.791 0.779
Br 0.104 0.171 0.144
Br 0.341 0.196 0.461
Br 0.684 0.452 0.195
Br 0.449 0.573 0.593
Br 0.510 0.021 0.620
Br 0.570 0.168 0.839
Br 0.631 0.747 0.330
Br 0.306 0.370 0.737
Br 0.969 0.247 0.321
Br 0.274 0.610 0.216
Br 0.539 0.559 0.889
Br 0.067 0.075 0.882
Ba has 6 or 7 Br at 3.19–3.54 Å; Ge has 4 Br at 2.27–2.31 Å.
By those neighbours, the Ba polyhedra share edges with one another and form sheets; no two Ge share an anion. All the bonds between cations and anions together form isolated groups and sheets.
Volume 38.12 Å³/atom. Energy +13.1 meV/atom above DFT's lowest, where the learned potential had +9.8 above its own lowest of these.
On the final k-mesh, 3×3×2, the largest force is 0.033 eV/Å.
The gap is 2.84 eV, and the smallest direct one 2.88 eV.
The valence top lies at k = (-0.333, 0.333, 0.000) in the calculated cell's axes, and is 98% Br p. Its inverse masses along x, y and z are 0.03, 0.08 and 0.00 per electron mass.
The conduction bottom lies at k = (0.000, 0.000, 0.000) in the calculated cell's axes, and is 56% Br p, 34% Ge s and 7% Br s. Its inverse masses along x, y and z are 0.76, 0.42 and 0.50 per electron mass.
The relaxation and the bands in r²SCAN+rVV10 took 2474 s on 16 CPU cores (AMD EPYC).
In our DFT code, on that code's own k-mesh, r²SCAN without rVV10 gives a gap of 2.86 eV and the hybrid with 31.0% exact exchange 5.05 eV. That share is 1/ε∞, with ε∞ = 3.22 from r²SCAN's linear response for S1, since this one's own ε∞ wasn't calculated. Adding the shift gives 5.03 eV.

S188, an ordered state, has 42 atoms in the cell that was calculated.
Relaxed:
P1; a 9.794, b 9.833, c 19.122, α 80.7, β 84.9, γ 60.9
Ba 0.524 0.504 0.008
Ba 0.520 0.997 0.034
Ba 0.021 0.521 0.967
Ba 0.017 0.015 0.993
Ge 0.355 0.761 0.265
Ge 0.845 0.468 0.603
Ge 0.043 0.397 0.336
Ge 0.186 0.758 0.735
Ge 0.499 0.119 0.665
Ge 0.697 0.050 0.398
Br 0.845 0.410 0.723
Br 0.371 0.713 0.387
Br 0.043 0.631 0.775
Br 0.082 0.563 0.393
Br 0.798 0.428 0.362
Br 0.171 0.804 0.614
Br 0.101 0.912 0.233
Br 0.024 0.253 0.553
Br 0.315 0.373 0.629
Br 0.744 0.089 0.638
Br 0.517 0.265 0.448
Br 0.636 0.851 0.423
Br 0.939 0.974 0.439
Br 0.460 0.953 0.608
Br 0.696 0.109 0.277
Br 0.475 0.059 0.783
Br 0.391 0.329 0.929
Br 0.168 0.655 0.065
Br 0.812 0.899 0.924
Br 0.373 0.864 0.936
Br 0.151 0.189 0.072
Br 0.729 0.620 0.077
Br 0.836 0.367 0.906
Br 0.705 0.152 0.094
Br 0.439 0.607 0.768
Br 0.078 0.995 0.775
Br 0.226 0.143 0.373
Br 0.602 0.543 0.561
Br 0.463 0.524 0.224
Br 0.497 0.889 0.226
Br 0.906 0.667 0.578
Br 0.069 0.457 0.218
Ba has 6 or 7 Br at 3.20–3.67 Å; Ge has 4 Br at 2.27–2.31 Å.
By those neighbours, the Ba polyhedra share edges with one another and form sheets; no two Ge share an anion. All the bonds between cations and anions together form isolated groups and sheets.
Volume 37.80 Å³/atom. Energy +15.2 meV/atom above DFT's lowest, where the learned potential had +10.3 above its own lowest of these.
On the final k-mesh, 3×3×2, the largest force is 0.019 eV/Å.
The gap is 2.72 eV, and the smallest direct one 2.74 eV.
The valence top lies at k = (0.333, 0.000, 0.000) in the calculated cell's axes, and is 98% Br p. Its inverse masses along x, y and z are 0.05, 0.03 and 0.11 per electron mass.
The conduction bottom lies at k = (0.000, 0.000, 0.000) in the calculated cell's axes, and is 53% Br p, 35% Ge s, 7% Br s and 3% Br d. Its inverse masses along x, y and z are 0.76, 0.86 and 0.45 per electron mass.
The relaxation and the bands in r²SCAN+rVV10 took 5161 s on 16 CPU cores (AMD EPYC).
In our DFT code, on that code's own k-mesh, r²SCAN without rVV10 gives a gap of 2.74 eV and the hybrid with 31.0% exact exchange 4.93 eV. That share is 1/ε∞, with ε∞ = 3.22 from r²SCAN's linear response for S1, since this one's own ε∞ wasn't calculated. Adding the shift gives 4.91 eV.

S2, an ordered state, has 42 atoms in the cell that was calculated.
Its relaxation, from the learned potential's structure, with the volume in Å³/atom, the pressure in GPa, the largest force in eV/Å and the energy in meV/atom above the last step's:
36.624 +0.67 0.281 +1.79
37.361 +0.50 0.281 +1.89
37.037 -0.02 0.035 +0.05
36.925 +0.01 0.030 0.00
Relaxed:
P1; a 8.462, b 9.856, c 18.696, α 90.0, β 96.0, γ 90.0
Ba 0.583 0.766 0.035
Ba 0.568 0.266 0.978
Ba 0.068 0.988 0.978
Ba 0.083 0.488 0.035
Ge 0.868 0.856 0.728
Ge 0.283 0.355 0.285
Ge 0.783 0.902 0.285
Ge 0.368 0.402 0.728
Ge 0.820 0.266 0.486
Ge 0.328 0.766 0.526
Br 0.865 0.625 0.729
Br 0.488 0.439 0.228
Br 0.287 0.124 0.283
Br 0.663 0.939 0.785
Br 0.602 0.329 0.791
Br 0.778 0.041 0.074
Br 0.373 0.541 0.939
Br 0.991 0.819 0.229
Br 0.235 0.772 0.094
Br 0.160 0.318 0.783
Br 0.549 0.829 0.222
Br 0.793 0.817 0.398
Br 0.048 0.426 0.223
Br 0.856 0.936 0.614
Br 0.104 0.927 0.791
Br 0.295 0.434 0.400
Br 0.736 0.483 0.094
Br 0.873 0.713 0.939
Br 0.415 0.983 0.919
Br 0.915 0.272 0.919
Br 0.802 0.440 0.406
Br 0.111 0.635 0.542
Br 0.038 0.136 0.471
Br 0.346 0.940 0.607
Br 0.299 0.854 0.413
Br 0.594 0.138 0.471
Br 0.848 0.354 0.600
Br 0.555 0.639 0.541
Br 0.358 0.317 0.614
Br 0.277 0.213 0.074
Br 0.366 0.633 0.730
Br 0.784 0.133 0.283
Ba has 7 Br at 3.22–3.61 Å; Ge has 4 Br at 2.28–2.31 Å.
By those neighbours, the Ba polyhedra share edges with one another and form sheets; no two Ge share an anion. All the bonds between cations and anions together form isolated groups and sheets.

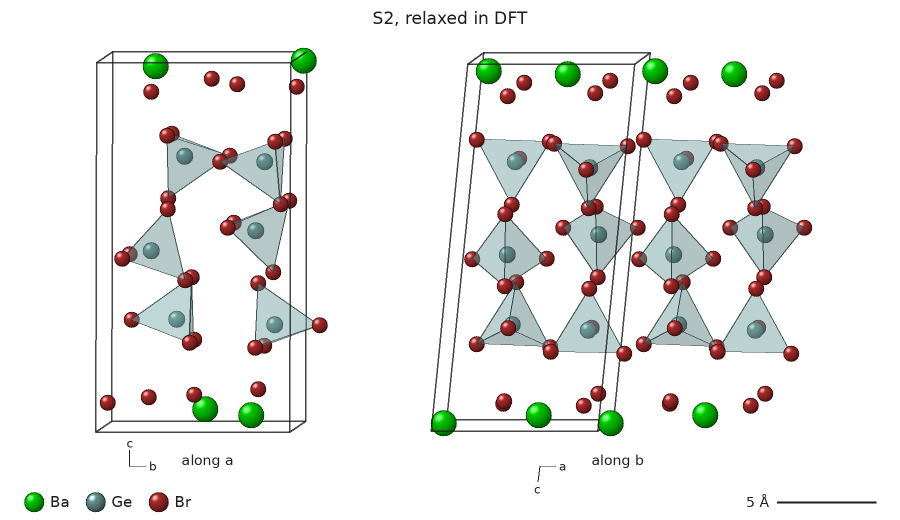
S2, relaxed in DFT, seen along a (left) and along b (right), with its conventional cell outlined. Polyhedra are drawn round Ge, and the bonds of Ba are left out.

Volume 36.92 Å³/atom. Energy +3.7 meV/atom above DFT's lowest, where the learned potential had +0.1 above its own lowest of these.
On the final k-mesh, 3×3×2, the largest force is 0.030 eV/Å.
The gap is 2.95 eV, and the smallest direct one 2.97 eV.
The valence top lies at k = (-0.333, 0.333, 0.500) in the calculated cell's axes, and is 98% Br p. Its inverse masses along x, y and z are 0.25, 0.01 and 0.03 per electron mass.
The conduction bottom lies at k = (0.000, 0.000, 0.000) in the calculated cell's axes, and is 55% Br p, 34% Ge s and 8% Br s. Its inverse masses along x, y and z are 0.86, 0.82 and 0.57 per electron mass.
The relaxation and the bands in r²SCAN+rVV10 took 5650 s on 16 CPU cores (AMD EPYC).
In our DFT code, on that code's own k-mesh, r²SCAN without rVV10 gives a gap of 2.99 eV and the hybrid with 31.0% exact exchange 5.15 eV. That share is 1/ε∞, with ε∞ = 3.22 from r²SCAN's linear response for S1, since this one's own ε∞ wasn't calculated. Adding the shift gives 5.11 eV.
The density of states per eV and atom, smeared by 0.1 eV, against the energy in eV from the valence top. An orbital's share counts only what lies in the atoms' spheres. Energies with no states are left out. Columns: total, Ge s, Ge p, Br s, Br p, Br d, Ba d.
-7.8: 0.07 0.03 0.00 0.01 0.01 0.00 0.00
-7.6: 0.93 0.36 0.00 0.14 0.18 0.01 0.00
-7.4: 0.42 0.16 0.00 0.07 0.08 0.00 0.00
-7.2: 0.01 0.00 0.00 0.00 0.00 0.00 0.00
-4.0: 0.15 0.00 0.02 0.00 0.06 0.00 0.00
-3.8: 1.20 0.00 0.17 0.02 0.53 0.01 0.00
-3.6: 1.62 0.00 0.24 0.03 0.73 0.01 0.00
-3.4: 1.10 0.00 0.17 0.02 0.51 0.01 0.00
-3.2: 0.22 0.00 0.03 0.00 0.10 0.00 0.00
-2.2: 0.06 0.00 0.00 0.00 0.03 0.00 0.00
-2.0: 1.03 0.00 0.00 0.00 0.54 0.00 0.00
-1.8: 1.55 0.00 0.00 0.00 0.83 0.00 0.00
-1.6: 1.27 0.00 0.01 0.00 0.70 0.00 0.00
-1.4: 1.29 0.00 0.01 0.00 0.72 0.00 0.00
-1.2: 1.79 0.00 0.01 0.00 1.01 0.00 0.01
-1.0: 2.10 0.00 0.01 0.00 1.22 0.00 0.01
-0.8: 2.32 0.00 0.00 0.00 1.40 0.00 0.01
-0.6: 2.38 0.00 0.00 0.00 1.48 0.00 0.00
-0.4: 1.65 0.00 0.00 0.00 1.03 0.00 0.00
-0.2: 1.07 0.00 0.00 0.00 0.65 0.00 0.00
0.0: 0.60 0.00 0.00 0.00 0.37 0.00 0.00
0.2: 0.04 0.00 0.00 0.00 0.02 0.00 0.00
2.8: 0.02 0.00 0.00 0.00 0.01 0.00 0.00
3.0: 0.31 0.08 0.00 0.01 0.13 0.01 0.00
3.2: 0.66 0.17 0.00 0.02 0.29 0.02 0.00
3.4: 0.43 0.11 0.00 0.01 0.19 0.01 0.00
3.6: 0.02 0.01 0.00 0.00 0.01 0.00 0.00
5.2: 0.01 0.00 0.00 0.00 0.00 0.00 0.00
5.4: 0.34 0.00 0.04 0.01 0.03 0.02 0.03
5.6: 0.77 0.00 0.12 0.02 0.08 0.04 0.05
5.8: 1.09 0.00 0.20 0.03 0.13 0.06 0.05
6.0: 1.31 0.00 0.24 0.03 0.17 0.08 0.06
6.2: 1.24 0.00 0.24 0.03 0.17 0.07 0.06
6.4: 0.84 0.00 0.14 0.02 0.12 0.05 0.06
6.6: 0.66 0.00 0.06 0.01 0.07 0.03 0.09
6.8: 0.50 0.00 0.02 0.01 0.04 0.01 0.08
7.0: 0.64 0.00 0.01 0.02 0.04 0.02 0.11
7.2: 0.58 0.00 0.01 0.02 0.03 0.02 0.10
7.4: 0.47 0.00 0.01 0.02 0.03 0.01 0.08
7.6: 0.48 0.00 0.00 0.02 0.03 0.01 0.07
7.8: 0.53 0.00 0.01 0.01 0.04 0.02 0.08

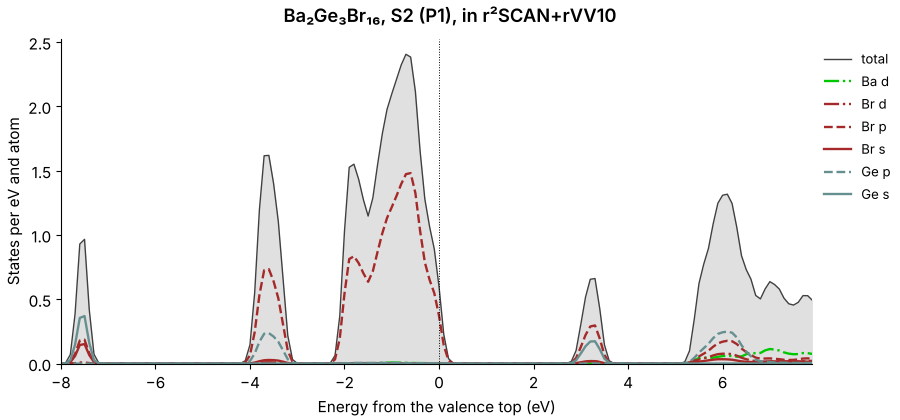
Density of states of S2, smeared by 0.1 eV. The gap on the k-mesh is 2.95 eV. The valence top has most weight on Br p, and the conduction bottom on Br p. No bands along a path were calculated for this cell of 42 atoms.

S251, an ordered state, has 21 atoms in the cell that was calculated.
Relaxed:
C2; a 34.146, b 5.403, c 7.809, α 90.0, β 90.8, γ 90.0
Ba 4c 0.273 0.181 0.732
Ge 4c 0.387 0.914 0.006
Ge 2b 0.000 0.924 0.500
Br 4c 0.303 0.677 0.521
Br 4c 0.225 0.690 0.856
Br 4c 0.379 0.149 0.760
Br 4c 0.390 0.154 0.245
Br 4c 0.335 0.652 0.025
Br 4c 0.444 0.693 0.982
Br 4c 0.445 0.659 0.483
Br 4c 0.004 0.685 0.259
Ba has 7 Br at 3.22–3.65 Å; Ge has 4 Br at 2.27–2.31 Å.
By those neighbours, the Ba polyhedra share edges with one another and form sheets; no two Ge share an anion. All the bonds between cations and anions together form isolated groups and sheets.
Volume 34.30 Å³/atom. Energy +11.5 meV/atom above DFT's lowest, where the learned potential had +12.6 above its own lowest of these.
On the final k-mesh, 5×3×2, the largest force is 0.015 eV/Å.
The gap is 2.32 eV, and the smallest direct one 2.33 eV.
The valence top lies at k = (0.400, 0.000, 0.500) in the calculated cell's axes, and is 98% Br p. Its inverse masses along x, y and z are 0.01, 0.44 and 0.23 per electron mass.
The conduction bottom lies at Γ, and is 55% Br p, 34% Ge s, 7% Br s and 3% Br d. Its inverse masses along x, y and z are 0.88, 0.59 and 1.54 per electron mass.
The relaxation and the bands in r²SCAN+rVV10 took 1271 s on 16 CPU cores (Intel(R) Xeon(R) Processor).
In our DFT code, on that code's own k-mesh, r²SCAN without rVV10 gives a gap of 2.34 eV and the hybrid with 31.0% exact exchange 4.47 eV. That share is 1/ε∞, with ε∞ = 3.22 from r²SCAN's linear response for S1, since this one's own ε∞ wasn't calculated. Adding the shift gives 4.45 eV.

S3, an ordered state, has 42 atoms in the cell that was calculated.
Its relaxation, from the learned potential's structure, with the volume in Å³/atom, the pressure in GPa, the largest force in eV/Å and the energy in meV/atom above the last step's:
35.856 +0.68 0.260 +1.53
36.578 +0.49 0.257 +1.36
36.354 +0.01 0.018 0.00
36.233 +0.03 0.020 0.00
Relaxed:
P1; a 7.979, b 9.902, c 19.812, α 97.1, β 101.5, γ 90.0
Ba 0.244 0.527 0.042
Ba 0.700 0.753 0.953
Ba 0.255 0.025 0.046
Ba 0.708 0.255 0.951
Ge 0.844 0.215 0.718
Ge 0.111 0.605 0.275
Ge 0.239 0.259 0.517
Ge 0.334 0.672 0.721
Ge 0.624 0.063 0.278
Ge 0.718 0.749 0.479
Br 0.440 0.003 0.916
Br 0.437 0.494 0.913
Br 0.100 0.162 0.782
Br 0.330 0.521 0.222
Br 0.833 0.442 0.711
Br 0.478 0.876 0.465
Br 0.794 0.094 0.611
Br 0.122 0.836 0.285
Br 0.935 0.985 0.916
Br 0.279 0.108 0.596
Br 0.011 0.391 0.531
Br 0.187 0.144 0.407
Br 0.855 0.521 0.212
Br 0.684 0.185 0.385
Br 0.625 0.155 0.771
Br 0.515 0.783 0.083
Br 0.930 0.496 0.912
Br 0.516 0.296 0.080
Br 0.335 0.442 0.712
Br 0.021 0.786 0.083
Br 0.606 0.758 0.772
Br 0.479 0.393 0.532
Br 0.276 0.743 0.613
Br 0.817 0.118 0.214
Br 0.140 0.758 0.784
Br 0.770 0.690 0.590
Br 0.677 0.559 0.400
Br 0.947 0.873 0.465
Br 0.352 0.124 0.227
Br 0.162 0.535 0.382
Br 0.022 0.277 0.080
Br 0.622 0.835 0.284
Ba has 7 Br at 3.20–3.53 Å; Ge has 4 Br at 2.27–2.32 Å.
By those neighbours, the Ba polyhedra share edges with one another and form sheets; no two Ge share an anion. All the bonds between cations and anions together form isolated groups and sheets.

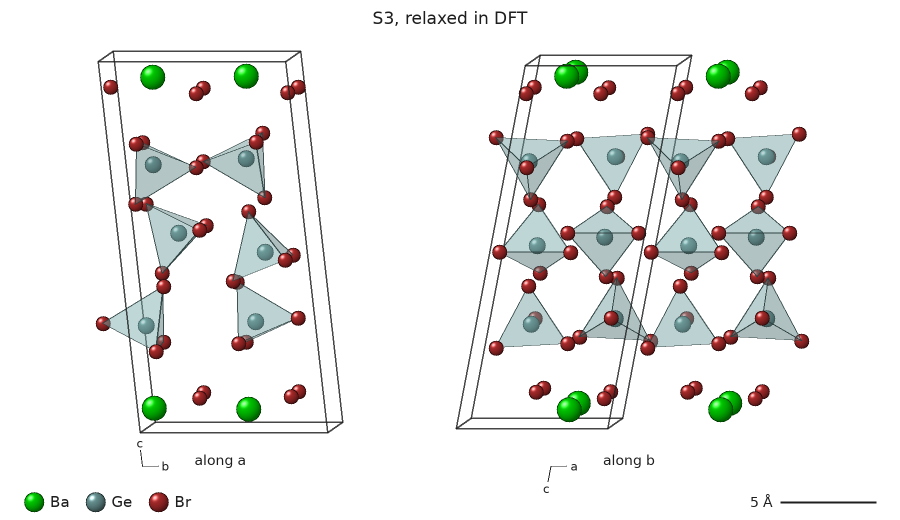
S3, relaxed in DFT, seen along a (left) and along b (right), with its conventional cell outlined. Polyhedra are drawn round Ge, and the bonds of Ba are left out.

Volume 36.23 Å³/atom. Energy +5.4 meV/atom above DFT's lowest, where the learned potential had +1.5 above its own lowest of these.
On the final k-mesh, 3×3×2, the largest force is 0.021 eV/Å.
The gap is 2.57 eV, and the smallest direct one 2.59 eV.
The valence top lies at k = (0.000, 0.333, 0.000) in the calculated cell's axes, and is 98% Br p. Its inverse masses along x, y and z are 1.56, 0.08 and 0.01 per electron mass.
The conduction bottom lies at k = (0.000, 0.000, 0.000) in the calculated cell's axes, and is 55% Br p, 34% Ge s and 8% Br s. Its inverse masses along x, y and z are 1.34, 0.82 and 0.53 per electron mass.
The relaxation and the bands in r²SCAN+rVV10 took 7380 s on 16 CPU cores (Intel(R) Xeon(R) Processor).
In our DFT code, on that code's own k-mesh, r²SCAN without rVV10 gives a gap of 2.59 eV and the hybrid with 31.0% exact exchange 4.77 eV. That share is 1/ε∞, with ε∞ = 3.22 from r²SCAN's linear response for S1, since this one's own ε∞ wasn't calculated. Adding the shift gives 4.75 eV.
The density of states per eV and atom, smeared by 0.1 eV, against the energy in eV from the valence top. An orbital's share counts only what lies in the atoms' spheres. Energies with no states are left out. Columns: total, Ge s, Ge p, Br s, Br p, Br d, Ba d.
-8.0: 0.45 0.17 0.00 0.07 0.09 0.00 0.00
-7.8: 0.91 0.35 0.00 0.14 0.17 0.01 0.00
-7.6: 0.06 0.02 0.00 0.01 0.01 0.00 0.00
-4.4: 0.06 0.00 0.01 0.00 0.03 0.00 0.00
-4.2: 0.69 0.00 0.10 0.01 0.31 0.00 0.00
-4.0: 1.41 0.00 0.20 0.02 0.63 0.01 0.00
-3.8: 1.33 0.00 0.20 0.03 0.61 0.01 0.00
-3.6: 0.74 0.00 0.12 0.02 0.34 0.01 0.00
-3.4: 0.04 0.00 0.01 0.00 0.02 0.00 0.00
-2.6: 0.02 0.00 0.00 0.00 0.01 0.00 0.00
-2.4: 0.53 0.00 0.00 0.00 0.28 0.00 0.00
-2.2: 1.37 0.00 0.00 0.00 0.73 0.00 0.00
-2.0: 1.23 0.00 0.01 0.00 0.68 0.00 0.00
-1.8: 1.02 0.00 0.01 0.00 0.57 0.00 0.00
-1.6: 1.34 0.00 0.00 0.00 0.77 0.00 0.00
-1.4: 1.64 0.00 0.00 0.00 0.95 0.00 0.00
-1.2: 2.10 0.00 0.00 0.00 1.23 0.00 0.01
-1.0: 2.42 0.00 0.00 0.00 1.46 0.00 0.01
-0.8: 2.19 0.00 0.00 0.00 1.36 0.00 0.01
-0.6: 1.09 0.00 0.00 0.00 0.67 0.00 0.00
-0.4: 1.15 0.00 0.00 0.00 0.68 0.00 0.01
-0.2: 0.82 0.00 0.00 0.00 0.50 0.00 0.00
0.0: 0.21 0.00 0.00 0.00 0.13 0.00 0.00
0.2: 0.01 0.00 0.00 0.00 0.01 0.00 0.00
2.4: 0.01 0.00 0.00 0.00 0.00 0.00 0.00
2.6: 0.20 0.05 0.00 0.01 0.08 0.01 0.00
2.8: 0.58 0.15 0.00 0.02 0.25 0.02 0.00
3.0: 0.52 0.14 0.00 0.01 0.23 0.01 0.00
3.2: 0.12 0.03 0.00 0.00 0.06 0.00 0.00
4.8: 0.01 0.00 0.00 0.00 0.00 0.00 0.00
5.0: 0.12 0.00 0.02 0.00 0.01 0.01 0.00
5.2: 0.46 0.00 0.08 0.01 0.05 0.03 0.02
5.4: 0.96 0.00 0.18 0.03 0.12 0.06 0.03
5.6: 1.15 0.00 0.23 0.03 0.16 0.07 0.03
5.8: 1.10 0.00 0.22 0.03 0.16 0.07 0.04
6.0: 1.08 0.00 0.20 0.02 0.15 0.06 0.05
6.2: 0.56 0.00 0.09 0.01 0.08 0.03 0.04
6.4: 0.36 0.00 0.01 0.01 0.02 0.01 0.05
6.6: 0.63 0.00 0.01 0.02 0.03 0.02 0.10
6.8: 0.66 0.00 0.01 0.01 0.04 0.02 0.12
7.0: 0.70 0.00 0.01 0.02 0.04 0.02 0.13
7.2: 0.65 0.00 0.01 0.02 0.04 0.02 0.13
7.4: 0.59 0.00 0.01 0.02 0.04 0.02 0.10
7.6: 0.48 0.00 0.00 0.01 0.03 0.02 0.08

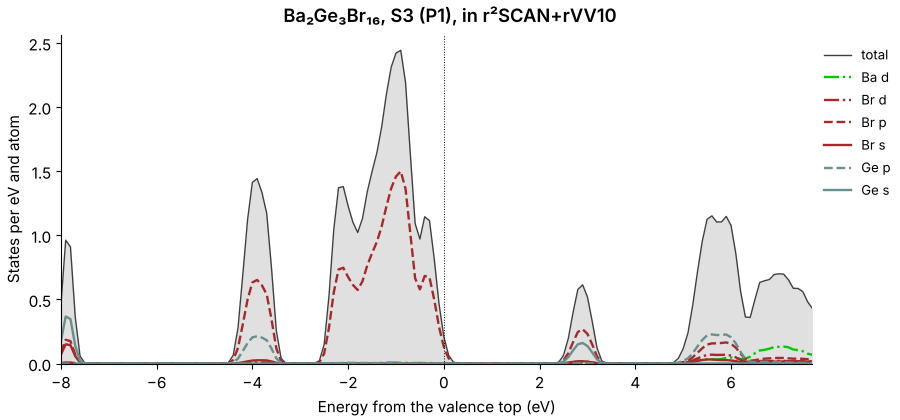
Density of states of S3, smeared by 0.1 eV. The gap on the k-mesh is 2.57 eV. The valence top has most weight on Br p, and the conduction bottom on Br p. No bands along a path were calculated for this cell of 42 atoms.

S32, an ordered state, has 42 atoms in the cell that was calculated.
Its relaxation, from the learned potential's structure, with the volume in Å³/atom, the pressure in GPa, the largest force in eV/Å and the energy in meV/atom above the last step's:
37.934 +0.64 0.280 +1.61
38.697 +0.49 0.278 +1.66
38.293 +0.01 0.035 0.00
Relaxed:
P1; a 8.230, b 9.920, c 20.300, α 80.8, β 79.5, γ 90.0
Ba 0.764 0.447 0.027
Ba 0.281 0.216 0.968
Ba 0.761 0.953 0.018
Ba 0.271 0.716 0.970
Ge 0.247 0.821 0.728
Ge 0.794 0.387 0.266
Ge 0.723 0.792 0.500
Ge 0.656 0.298 0.732
Ge 0.382 0.902 0.262
Ge 0.141 0.299 0.506
Br 0.669 0.722 0.931
Br 0.093 0.481 0.912
Br 0.984 0.773 0.784
Br 0.594 0.373 0.200
Br 0.300 0.698 0.641
Br 0.043 0.079 0.530
Br 0.282 0.050 0.689
Br 0.770 0.193 0.344
Br 0.674 0.237 0.932
Br 0.578 0.983 0.518
Br 0.857 0.724 0.588
Br 0.910 0.842 0.401
Br 0.053 0.403 0.202
Br 0.398 0.911 0.373
Br 0.439 0.757 0.797
Br 0.947 0.173 0.081
Br 0.934 0.690 0.082
Br 0.367 0.436 0.061
Br 0.828 0.458 0.755
Br 0.103 0.990 0.906
Br 0.392 0.334 0.787
Br 0.550 0.619 0.490
Br 0.648 0.331 0.618
Br 0.288 0.691 0.252
Br 0.740 0.083 0.763
Br 0.152 0.380 0.604
Br 0.402 0.306 0.442
Br 0.978 0.436 0.445
Br 0.646 0.949 0.201
Br 0.744 0.579 0.314
Br 0.368 0.934 0.058
Br 0.206 0.066 0.229
Ba has 7 Br at 3.18–3.67 Å; Ge has 4 Br at 2.27–2.32 Å.
By those neighbours, the Ba polyhedra share edges with one another and form sheets; no two Ge share an anion. All the bonds between cations and anions together form isolated groups and sheets.

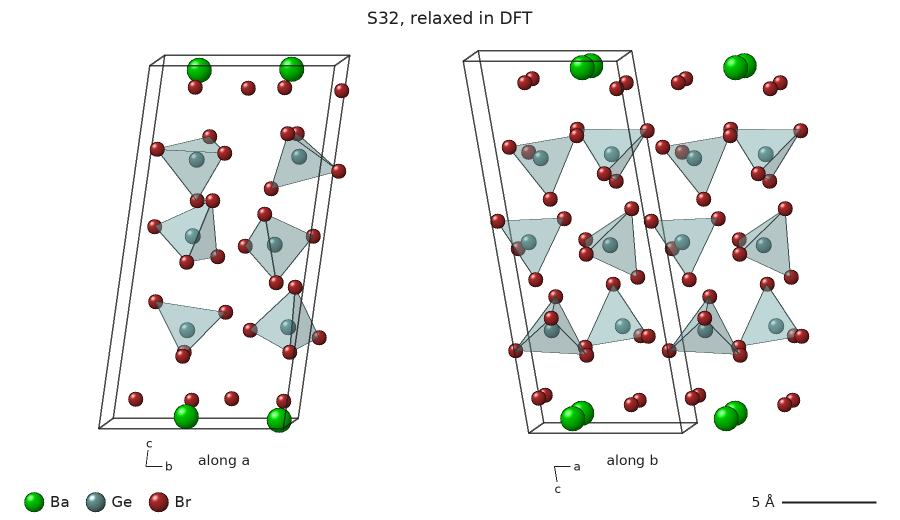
S32, relaxed in DFT, seen along a (left) and along b (right), with its conventional cell outlined. Polyhedra are drawn round Ge, and the bonds of Ba are left out.

Volume 38.29 Å³/atom. Energy +9.4 meV/atom above DFT's lowest, where the learned potential had +5.8 above its own lowest of these.
On the final k-mesh, 3×3×2, the largest force is 0.035 eV/Å.
The gap is 2.96 eV, and the smallest direct one 2.99 eV.
The valence top lies at k = (0.333, 0.000, 0.500) in the calculated cell's axes, and is 98% Br p. Its inverse masses along x, y and z are 0.15, 0.10 and 0.07 per electron mass.
The conduction bottom lies at k = (0.000, 0.000, 0.000) in the calculated cell's axes, and is 55% Br p, 34% Ge s and 8% Br s. Its inverse masses along x, y and z are 0.84, 0.92 and 0.41 per electron mass.
The relaxation and the bands in r²SCAN+rVV10 took 4580 s on 16 CPU cores (AMD EPYC).
In our DFT code, on that code's own k-mesh, r²SCAN without rVV10 gives a gap of 2.97 eV and the hybrid with 31.0% exact exchange 5.16 eV. That share is 1/ε∞, with ε∞ = 3.22 from r²SCAN's linear response for S1, since this one's own ε∞ wasn't calculated. Adding the shift gives 5.15 eV.
The density of states per eV and atom, smeared by 0.1 eV, against the energy in eV from the valence top. An orbital's share counts only what lies in the atoms' spheres. Energies with no states are left out. Columns: total, Ge s, Ge p, Br s, Br p, Br d, Ba d.
-7.8: 0.15 0.06 0.00 0.02 0.03 0.00 0.00
-7.6: 0.95 0.36 0.00 0.15 0.18 0.01 0.00
-7.4: 0.32 0.12 0.00 0.05 0.06 0.00 0.00
-4.0: 0.22 0.00 0.03 0.00 0.10 0.00 0.00
-3.8: 1.31 0.00 0.19 0.02 0.59 0.01 0.00
-3.6: 1.48 0.00 0.22 0.03 0.67 0.01 0.00
-3.4: 1.14 0.00 0.17 0.02 0.52 0.01 0.00
-3.2: 0.14 0.00 0.02 0.00 0.06 0.00 0.00
-2.2: 0.06 0.00 0.00 0.00 0.03 0.00 0.00
-2.0: 0.87 0.00 0.00 0.00 0.46 0.00 0.00
-1.8: 1.46 0.00 0.00 0.00 0.79 0.00 0.00
-1.6: 1.36 0.00 0.01 0.00 0.75 0.00 0.00
-1.4: 1.59 0.00 0.01 0.00 0.89 0.00 0.00
-1.2: 1.85 0.00 0.01 0.00 1.06 0.00 0.00
-1.0: 2.05 0.00 0.00 0.00 1.19 0.00 0.01
-0.8: 2.36 0.00 0.00 0.00 1.42 0.00 0.01
-0.6: 2.29 0.00 0.00 0.00 1.41 0.00 0.01
-0.4: 1.57 0.00 0.00 0.00 0.96 0.00 0.01
-0.2: 1.11 0.00 0.00 0.00 0.67 0.00 0.00
0.0: 0.57 0.00 0.00 0.00 0.35 0.00 0.00
0.2: 0.03 0.00 0.00 0.00 0.02 0.00 0.00
2.8: 0.01 0.00 0.00 0.00 0.00 0.00 0.00
3.0: 0.30 0.08 0.00 0.01 0.13 0.01 0.00
3.2: 0.92 0.24 0.00 0.03 0.40 0.02 0.00
3.4: 0.20 0.05 0.00 0.01 0.09 0.01 0.00
5.2: 0.02 0.00 0.00 0.00 0.00 0.00 0.00
5.4: 0.26 0.00 0.03 0.01 0.02 0.01 0.02
5.6: 0.85 0.00 0.14 0.02 0.09 0.05 0.04
5.8: 1.18 0.00 0.23 0.03 0.15 0.07 0.04
6.0: 1.27 0.00 0.25 0.03 0.17 0.08 0.05
6.2: 1.20 0.00 0.23 0.03 0.17 0.07 0.05
6.4: 0.85 0.00 0.14 0.02 0.12 0.05 0.06
6.6: 0.45 0.00 0.03 0.01 0.04 0.02 0.06
6.8: 0.60 0.00 0.02 0.01 0.04 0.02 0.09
7.0: 0.57 0.00 0.01 0.01 0.04 0.02 0.10
7.2: 0.61 0.00 0.01 0.02 0.04 0.02 0.10
7.4: 0.49 0.00 0.01 0.02 0.03 0.01 0.08
7.6: 0.59 0.00 0.01 0.02 0.04 0.02 0.09
7.8: 0.59 0.00 0.01 0.02 0.04 0.02 0.09

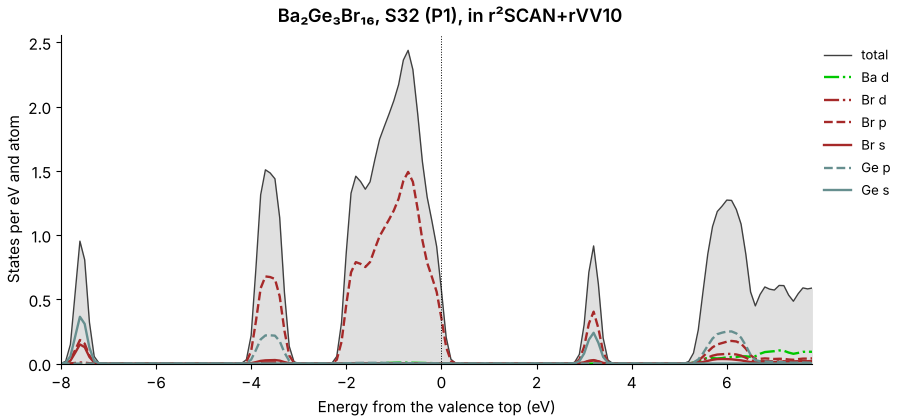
Density of states of S32, smeared by 0.1 eV. The gap on the k-mesh is 2.96 eV. The valence top has most weight on Br p, and the conduction bottom on Br p. No bands along a path were calculated for this cell of 42 atoms.

S4, an ordered state, has 42 atoms in the cell that was calculated.
Its relaxation, from the learned potential's structure, with the volume in Å³/atom, the pressure in GPa, the largest force in eV/Å and the energy in meV/atom above the last step's:
36.761 +0.66 0.281 +1.82
37.501 +0.49 0.278 +1.85
37.038 +0.01 0.028 0.00
Relaxed:
P1; a 8.428, b 9.881, c 19.021, α 82.1, β 82.5, γ 89.6
Ba 0.235 0.658 0.040
Ba 0.249 0.182 0.972
Ba 0.738 0.926 0.031
Ba 0.749 0.432 0.988
Ge 0.661 0.834 0.729
Ge 0.308 0.441 0.286
Ge 0.809 0.987 0.284
Ge 0.175 0.376 0.727
Ge 0.742 0.298 0.488
Ge 0.228 0.786 0.524
Br 0.665 0.600 0.736
Br 0.543 0.539 0.229
Br 0.311 0.211 0.284
Br 0.418 0.899 0.780
Br 0.383 0.286 0.786
Br 0.360 0.934 0.089
Br 0.118 0.486 0.925
Br 0.051 0.922 0.231
Br 0.857 0.633 0.098
Br 0.942 0.282 0.790
Br 0.611 0.934 0.219
Br 0.754 0.869 0.396
Br 0.104 0.531 0.224
Br 0.700 0.929 0.611
Br 0.863 0.901 0.785
Br 0.260 0.491 0.400
Br 0.400 0.364 0.076
Br 0.577 0.713 0.944
Br 0.085 0.910 0.936
Br 0.629 0.173 0.918
Br 0.767 0.493 0.407
Br 0.003 0.652 0.540
Br 0.967 0.170 0.473
Br 0.204 0.939 0.605
Br 0.256 0.904 0.411
Br 0.522 0.177 0.472
Br 0.711 0.357 0.601
Br 0.449 0.655 0.538
Br 0.210 0.310 0.616
Br 0.916 0.183 0.076
Br 0.175 0.607 0.723
Br 0.808 0.217 0.286
Ba has 6 or 7 Br at 3.18–3.60 Å; Ge has 4 Br at 2.27–2.31 Å.
By those neighbours, the Ba polyhedra share edges with one another and form sheets; no two Ge share an anion. All the bonds between cations and anions together form isolated groups and sheets.

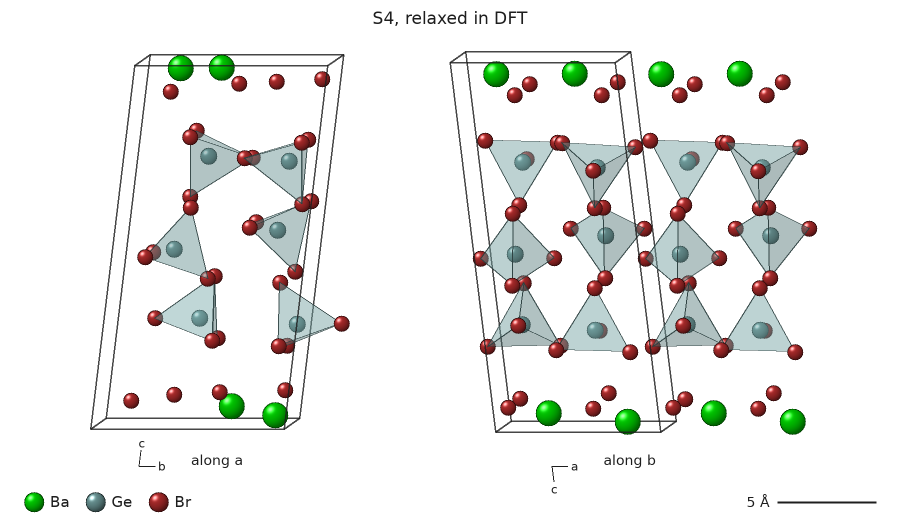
S4, relaxed in DFT, seen along a (left) and along b (right), with its conventional cell outlined. Polyhedra are drawn round Ge, and the bonds of Ba are left out.

Volume 37.04 Å³/atom. Energy +6.2 meV/atom above DFT's lowest, where the learned potential had +2.0 above its own lowest of these.
On the final k-mesh, 3×3×2, the largest force is 0.027 eV/Å.
The gap is 2.94 eV, and the smallest direct one 2.96 eV.
The valence top lies at k = (0.000, 0.333, 0.000) in the calculated cell's axes, and is 98% Br p. Its inverse masses along x, y and z are -0.01, 0.06 and 0.14 per electron mass.
The conduction bottom lies at k = (0.000, 0.000, 0.000) in the calculated cell's axes, and is 55% Br p, 34% Ge s and 8% Br s. Its inverse masses along x, y and z are 0.97, 0.90 and 0.68 per electron mass.
The relaxation and the bands in r²SCAN+rVV10 took 5875 s on 16 CPU cores (Intel(R) Xeon(R) Processor).
In our DFT code, on that code's own k-mesh, r²SCAN without rVV10 gives a gap of 2.97 eV and the hybrid with 31.0% exact exchange 5.14 eV. That share is 1/ε∞, with ε∞ = 3.22 from r²SCAN's linear response for S1, since this one's own ε∞ wasn't calculated. Adding the shift gives 5.11 eV.
The density of states per eV and atom, smeared by 0.1 eV, against the energy in eV from the valence top. An orbital's share counts only what lies in the atoms' spheres. Energies with no states are left out. Columns: total, Ge s, Ge p, Br s, Br p, Br d, Ba d.
-7.8: 0.09 0.03 0.00 0.01 0.02 0.00 0.00
-7.6: 0.81 0.31 0.00 0.13 0.16 0.01 0.00
-7.4: 0.50 0.19 0.00 0.08 0.10 0.00 0.00
-7.2: 0.03 0.01 0.00 0.00 0.01 0.00 0.00
-4.0: 0.14 0.00 0.02 0.00 0.06 0.00 0.00
-3.8: 1.18 0.00 0.17 0.02 0.53 0.01 0.00
-3.6: 1.42 0.00 0.21 0.02 0.64 0.01 0.00
-3.4: 1.19 0.00 0.18 0.02 0.55 0.01 0.00
-3.2: 0.34 0.00 0.05 0.01 0.15 0.00 0.00
-2.2: 0.07 0.00 0.00 0.00 0.04 0.00 0.00
-2.0: 1.01 0.00 0.00 0.00 0.54 0.00 0.00
-1.8: 1.42 0.00 0.00 0.00 0.76 0.00 0.00
-1.6: 1.33 0.00 0.01 0.00 0.73 0.00 0.00
-1.4: 1.32 0.00 0.01 0.00 0.73 0.00 0.00
-1.2: 1.80 0.00 0.01 0.00 1.02 0.00 0.01
-1.0: 2.09 0.00 0.01 0.00 1.21 0.00 0.01
-0.8: 2.26 0.00 0.00 0.00 1.36 0.00 0.01
-0.6: 2.34 0.00 0.00 0.00 1.45 0.00 0.00
-0.4: 1.86 0.00 0.00 0.00 1.16 0.00 0.00
-0.2: 1.13 0.00 0.00 0.00 0.70 0.00 0.00
0.0: 0.50 0.00 0.00 0.00 0.31 0.00 0.00
0.2: 0.03 0.00 0.00 0.00 0.02 0.00 0.00
2.8: 0.01 0.00 0.00 0.00 0.01 0.00 0.00
3.0: 0.28 0.07 0.00 0.01 0.12 0.01 0.00
3.2: 0.67 0.18 0.00 0.02 0.30 0.02 0.00
3.4: 0.42 0.11 0.00 0.01 0.19 0.01 0.00
3.6: 0.05 0.01 0.00 0.00 0.02 0.00 0.00
5.2: 0.02 0.00 0.00 0.00 0.00 0.00 0.00
5.4: 0.39 0.00 0.05 0.01 0.03 0.02 0.03
5.6: 0.79 0.00 0.11 0.02 0.07 0.04 0.05
5.8: 1.08 0.00 0.19 0.03 0.13 0.06 0.05
6.0: 1.23 0.00 0.23 0.03 0.16 0.07 0.06
6.2: 1.25 0.00 0.24 0.03 0.17 0.07 0.06
6.4: 0.96 0.00 0.17 0.02 0.14 0.05 0.06
6.6: 0.62 0.00 0.06 0.01 0.06 0.02 0.08
6.8: 0.52 0.00 0.02 0.01 0.04 0.02 0.09
7.0: 0.61 0.00 0.01 0.02 0.04 0.02 0.11
7.2: 0.60 0.00 0.01 0.02 0.04 0.02 0.11
7.4: 0.44 0.00 0.01 0.02 0.03 0.01 0.07
7.6: 0.46 0.00 0.00 0.02 0.03 0.01 0.07
7.8: 0.49 0.00 0.01 0.01 0.04 0.02 0.07

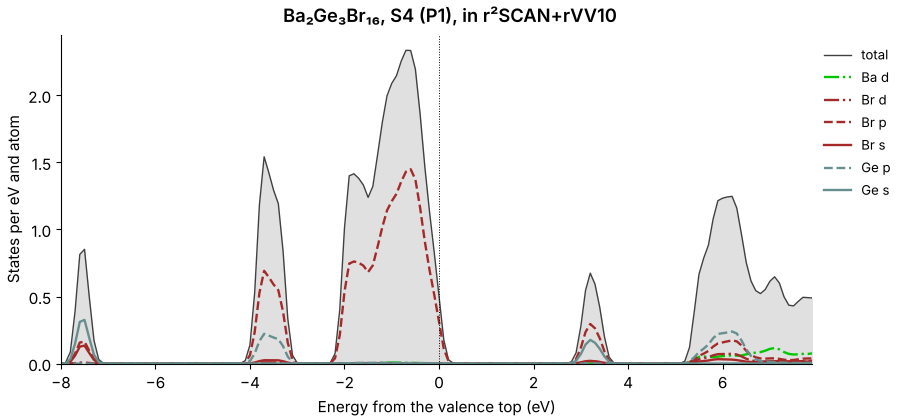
Density of states of S4, smeared by 0.1 eV. The gap on the k-mesh is 2.94 eV. The valence top has most weight on Br p, and the conduction bottom on Br p. No bands along a path were calculated for this cell of 42 atoms.

S5, an ordered state, has 42 atoms in the cell that was calculated.
Its relaxation, from the learned potential's structure, with the volume in Å³/atom, the pressure in GPa, the largest force in eV/Å and the energy in meV/atom above the last step's:
36.752 +0.65 0.282 +1.66
37.492 +0.47 0.276 +1.60
37.139 +0.02 0.021 0.00
Relaxed:
P1; a 8.319, b 10.030, c 19.078, α 82.3, β 81.5, γ 89.9
Ba 0.243 0.617 0.035
Ba 0.243 0.125 0.012
Ba 0.751 0.881 0.974
Ba 0.754 0.384 0.977
Ge 0.679 0.849 0.722
Ge 0.310 0.461 0.282
Ge 0.830 0.999 0.281
Ge 0.166 0.388 0.720
Ge 0.747 0.329 0.478
Ge 0.245 0.816 0.524
Br 0.686 0.625 0.714
Br 0.550 0.548 0.220
Br 0.306 0.233 0.290
Br 0.435 0.904 0.779
Br 0.373 0.282 0.770
Br 0.417 0.867 0.087
Br 0.139 0.412 0.933
Br 0.078 0.941 0.223
Br 0.853 0.613 0.073
Br 0.920 0.299 0.779
Br 0.625 0.917 0.232
Br 0.807 0.901 0.398
Br 0.102 0.542 0.219
Br 0.731 0.973 0.611
Br 0.884 0.898 0.786
Br 0.263 0.530 0.392
Br 0.419 0.339 0.087
Br 0.566 0.643 0.919
Br 0.137 0.883 0.930
Br 0.587 0.152 0.907
Br 0.771 0.521 0.398
Br 0.013 0.688 0.539
Br 0.979 0.208 0.464
Br 0.220 0.969 0.603
Br 0.288 0.929 0.410
Br 0.531 0.203 0.462
Br 0.705 0.385 0.591
Br 0.462 0.683 0.540
Br 0.189 0.347 0.605
Br 0.862 0.111 0.063
Br 0.176 0.612 0.729
Br 0.818 0.228 0.271
Ba has 6 or 7 Br at 3.18–3.58 Å; Ge has 4 Br at 2.27–2.32 Å.
By those neighbours, the Ba polyhedra share edges with one another and form sheets; no two Ge share an anion. All the bonds between cations and anions together form isolated groups and sheets.

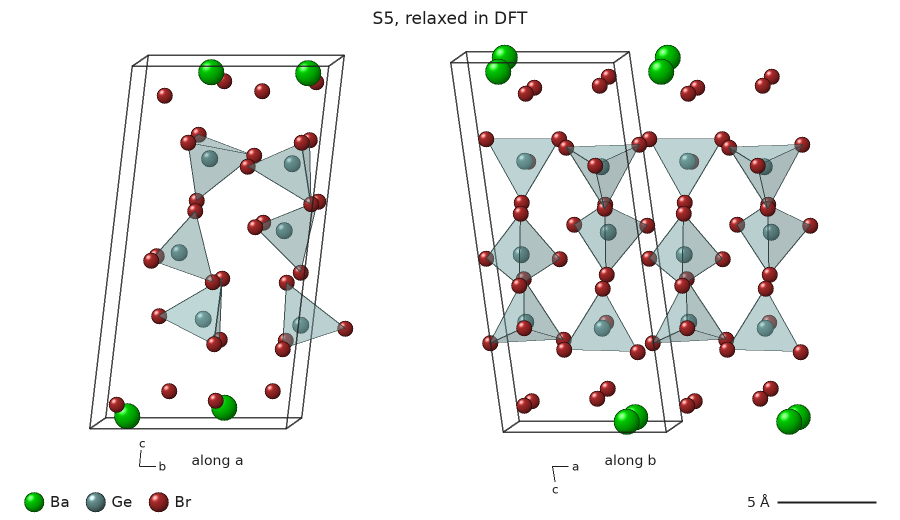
S5, relaxed in DFT, seen along a (left) and along b (right), with its conventional cell outlined. Polyhedra are drawn round Ge, and the bonds of Ba are left out.

Volume 37.14 Å³/atom. Energy +7.0 meV/atom above DFT's lowest, where the learned potential had +2.3 above its own lowest of these.
On the final k-mesh, 3×3×2, the largest force is 0.021 eV/Å.
The gap is 2.94 eV, and direct to within 0.005 eV.
The valence top lies at k = (0.000, 0.333, 0.000) in the calculated cell's axes, and is 98% Br p. Its inverse masses along x, y and z are -0.02, 0.03 and 0.22 per electron mass.
The conduction bottom lies at k = (0.000, 0.000, 0.000) in the calculated cell's axes, and is 55% Br p, 34% Ge s and 8% Br s. Its inverse masses along x, y and z are 0.97, 0.79 and 0.60 per electron mass.
The relaxation and the bands in r²SCAN+rVV10 took 6709 s on 16 CPU cores (Intel(R) Xeon(R) Processor @ 2.80GHz).
In our DFT code, on that code's own k-mesh, r²SCAN without rVV10 gives a gap of 2.97 eV and the hybrid with 31.0% exact exchange 5.15 eV. That share is 1/ε∞, with ε∞ = 3.22 from r²SCAN's linear response for S1, since this one's own ε∞ wasn't calculated. Adding the shift gives 5.12 eV.
The density of states per eV and atom, smeared by 0.1 eV, against the energy in eV from the valence top. An orbital's share counts only what lies in the atoms' spheres. Energies with no states are left out. Columns: total, Ge s, Ge p, Br s, Br p, Br d, Ba d.
-7.8: 0.04 0.02 0.00 0.01 0.01 0.00 0.00
-7.6: 0.65 0.25 0.00 0.10 0.13 0.01 0.00
-7.4: 0.71 0.27 0.00 0.11 0.14 0.01 0.00
-7.2: 0.03 0.01 0.00 0.01 0.01 0.00 0.00
-4.0: 0.08 0.00 0.01 0.00 0.04 0.00 0.00
-3.8: 0.87 0.00 0.12 0.01 0.39 0.00 0.00
-3.6: 1.46 0.00 0.21 0.02 0.66 0.01 0.00
-3.4: 1.41 0.00 0.22 0.03 0.65 0.01 0.00
-3.2: 0.44 0.00 0.07 0.01 0.20 0.00 0.00
-3.0: 0.01 0.00 0.00 0.00 0.00 0.00 0.00
-2.2: 0.03 0.00 0.00 0.00 0.01 0.00 0.00
-2.0: 0.71 0.00 0.00 0.00 0.37 0.00 0.00
-1.8: 1.55 0.00 0.00 0.00 0.83 0.00 0.00
-1.6: 1.37 0.00 0.01 0.00 0.74 0.00 0.00
-1.4: 1.29 0.00 0.00 0.00 0.71 0.00 0.00
-1.2: 1.79 0.00 0.01 0.00 1.00 0.00 0.01
-1.0: 2.00 0.00 0.00 0.00 1.16 0.00 0.01
-0.8: 2.28 0.00 0.00 0.00 1.36 0.00 0.01
-0.6: 2.47 0.00 0.00 0.00 1.53 0.00 0.01
-0.4: 2.02 0.00 0.00 0.00 1.26 0.00 0.00
-0.2: 1.10 0.00 0.00 0.00 0.69 0.00 0.00
0.0: 0.50 0.00 0.00 0.00 0.32 0.00 0.00
0.2: 0.03 0.00 0.00 0.00 0.02 0.00 0.00
2.8: 0.02 0.00 0.00 0.00 0.01 0.00 0.00
3.0: 0.29 0.07 0.00 0.01 0.12 0.01 0.00
3.2: 0.49 0.13 0.00 0.02 0.21 0.01 0.00
3.4: 0.57 0.15 0.00 0.02 0.26 0.02 0.00
3.6: 0.06 0.01 0.00 0.00 0.03 0.00 0.00
5.2: 0.02 0.00 0.00 0.00 0.00 0.00 0.00
5.4: 0.28 0.00 0.03 0.01 0.02 0.01 0.02
5.6: 0.77 0.00 0.10 0.02 0.07 0.04 0.05
5.8: 1.06 0.00 0.19 0.03 0.12 0.06 0.05
6.0: 1.21 0.00 0.22 0.03 0.15 0.07 0.05
6.2: 1.29 0.00 0.24 0.03 0.18 0.07 0.06
6.4: 1.08 0.00 0.19 0.02 0.15 0.06 0.07
6.6: 0.63 0.00 0.07 0.01 0.07 0.03 0.07
6.8: 0.55 0.00 0.02 0.01 0.04 0.02 0.09
7.0: 0.55 0.00 0.01 0.01 0.03 0.01 0.10
7.2: 0.49 0.00 0.01 0.02 0.03 0.01 0.08
7.4: 0.49 0.00 0.01 0.02 0.03 0.01 0.08
7.6: 0.53 0.00 0.01 0.02 0.03 0.02 0.09
7.8: 0.45 0.00 0.00 0.02 0.03 0.02 0.07

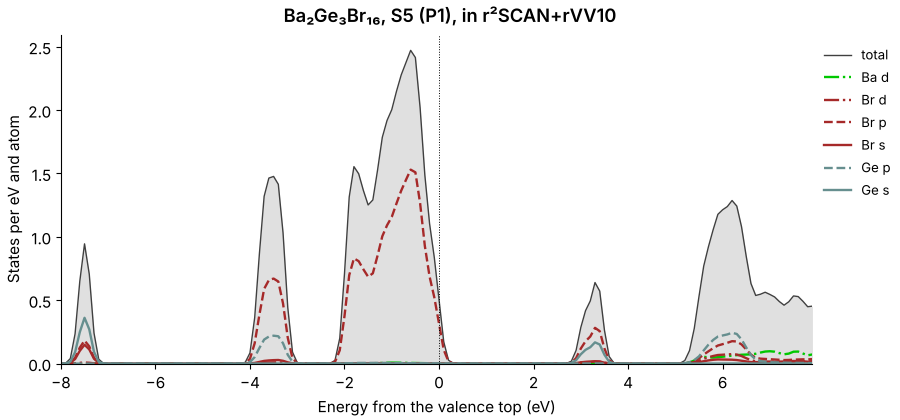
Density of states of S5, smeared by 0.1 eV. The gap on the k-mesh is 2.94 eV. The valence top has most weight on Br p, and the conduction bottom on Br p. No bands along a path were calculated for this cell of 42 atoms.

S56, an ordered state, has 42 atoms in the cell that was calculated.
Its relaxation, from the learned potential's structure, with the volume in Å³/atom, the pressure in GPa, the largest force in eV/Å and the energy in meV/atom above the last step's:
37.826 +0.64 0.297 +1.88
38.588 +0.49 0.296 +1.98
38.115 +0.01 0.028 0.00
Relaxed:
P1; a 8.435, b 9.726, c 20.085, α 102.8, β 94.6, γ 90.7
Ba 0.204 0.636 0.034
Ba 0.699 0.377 0.974
Ba 0.195 0.099 0.979
Ba 0.711 0.909 0.044
Ge 0.101 0.760 0.278
Ge 0.795 0.375 0.739
Ge 0.772 0.755 0.499
Ge 0.666 0.222 0.271
Ge 0.274 0.863 0.734
Ge 0.321 0.270 0.504
Br 0.528 0.200 0.069
Br 0.575 0.631 0.089
Br 0.311 0.688 0.212
Br 0.023 0.353 0.804
Br 0.133 0.665 0.372
Br 0.404 0.043 0.479
Br 0.108 0.000 0.309
Br 0.765 0.184 0.649
Br 0.085 0.950 0.099
Br 0.899 0.955 0.486
Br 0.615 0.661 0.401
Br 0.619 0.815 0.590
Br 0.578 0.375 0.802
Br 0.207 0.941 0.637
Br 0.870 0.680 0.214
Br 0.324 0.364 0.924
Br 0.027 0.371 0.070
Br 0.388 0.812 0.944
Br 0.462 0.366 0.254
Br 0.820 0.061 0.924
Br 0.885 0.281 0.223
Br 0.949 0.593 0.523
Br 0.721 0.238 0.386
Br 0.288 0.624 0.710
Br 0.592 0.991 0.220
Br 0.222 0.335 0.407
Br 0.125 0.285 0.577
Br 0.525 0.423 0.554
Br 0.075 0.931 0.806
Br 0.802 0.582 0.704
Br 0.875 0.651 0.944
Br 0.513 0.961 0.785
Ba has 7 Br at 3.20–3.68 Å; Ge has 4 Br at 2.27–2.31 Å.
By those neighbours, the Ba polyhedra share edges with one another and form sheets; no two Ge share an anion. All the bonds between cations and anions together form isolated groups and sheets.

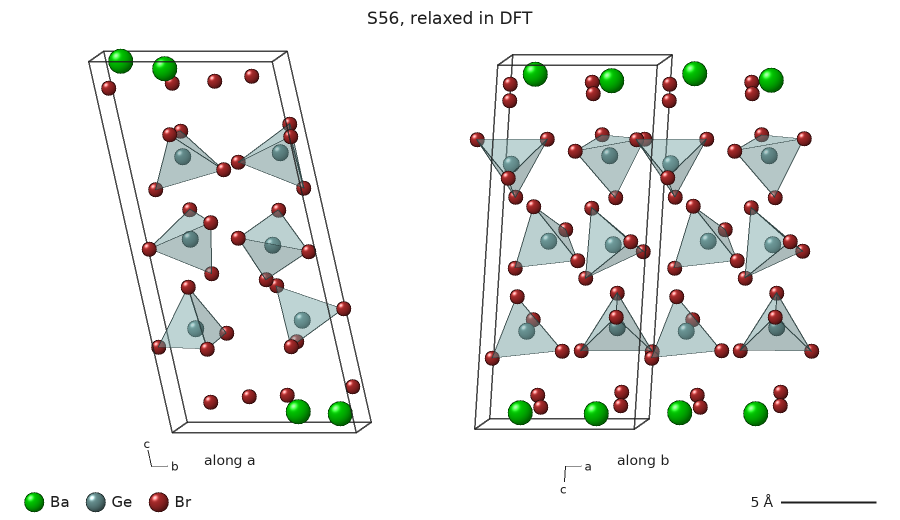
S56, relaxed in DFT, seen along a (left) and along b (right), with its conventional cell outlined. Polyhedra are drawn round Ge, and the bonds of Ba are left out.

Volume 38.11 Å³/atom. Energy +9.7 meV/atom above DFT's lowest, where the learned potential had +6.7 above its own lowest of these.
On the final k-mesh, 3×3×2, the largest force is 0.027 eV/Å.
The gap is 2.91 eV, and the smallest direct one 2.97 eV.
The valence top lies at k = (0.333, 0.333, 0.500) in the calculated cell's axes, and is 98% Br p. Its inverse masses along x, y and z are 0.14, 0.12 and 0.03 per electron mass.
The conduction bottom lies at k = (0.000, 0.000, 0.000) in the calculated cell's axes, and is 56% Br p, 34% Ge s and 8% Br s. Its inverse masses along x, y and z are 0.67, 0.86 and 0.38 per electron mass.
The relaxation and the bands in r²SCAN+rVV10 took 4793 s on 16 CPU cores (AMD EPYC).
In our DFT code, on that code's own k-mesh, r²SCAN without rVV10 gives a gap of 2.93 eV and the hybrid with 31.0% exact exchange 5.10 eV. That share is 1/ε∞, with ε∞ = 3.22 from r²SCAN's linear response for S1, since this one's own ε∞ wasn't calculated. Adding the shift gives 5.08 eV.
The density of states per eV and atom, smeared by 0.1 eV, against the energy in eV from the valence top. An orbital's share counts only what lies in the atoms' spheres. Energies with no states are left out. Columns: total, Ge s, Ge p, Br s, Br p, Br d, Ba d.
-8.0: 0.01 0.00 0.00 0.00 0.00 0.00 0.00
-7.8: 0.46 0.18 0.00 0.07 0.09 0.00 0.00
-7.6: 0.90 0.34 0.00 0.14 0.17 0.01 0.00
-7.4: 0.06 0.02 0.00 0.01 0.01 0.00 0.00
-4.2: 0.03 0.00 0.00 0.00 0.01 0.00 0.00
-4.0: 0.62 0.00 0.09 0.01 0.27 0.00 0.00
-3.8: 1.56 0.00 0.23 0.03 0.70 0.01 0.00
-3.6: 1.59 0.00 0.24 0.03 0.73 0.01 0.00
-3.4: 0.48 0.00 0.07 0.01 0.22 0.00 0.00
-3.2: 0.01 0.00 0.00 0.00 0.00 0.00 0.00
-2.2: 0.29 0.00 0.00 0.00 0.15 0.00 0.00
-2.0: 1.37 0.00 0.00 0.00 0.73 0.00 0.00
-1.8: 1.49 0.00 0.01 0.00 0.82 0.00 0.00
-1.6: 1.24 0.00 0.01 0.00 0.70 0.00 0.00
-1.4: 1.59 0.00 0.01 0.00 0.91 0.00 0.00
-1.2: 1.98 0.00 0.01 0.00 1.15 0.00 0.01
-1.0: 2.21 0.00 0.00 0.00 1.31 0.00 0.01
-0.8: 2.32 0.00 0.00 0.00 1.41 0.00 0.01
-0.6: 1.96 0.00 0.00 0.00 1.21 0.00 0.01
-0.4: 1.21 0.00 0.00 0.00 0.73 0.00 0.01
-0.2: 0.99 0.00 0.00 0.00 0.60 0.00 0.00
0.0: 0.46 0.00 0.00 0.00 0.28 0.00 0.00
0.2: 0.02 0.00 0.00 0.00 0.02 0.00 0.00
2.8: 0.04 0.01 0.00 0.00 0.02 0.00 0.00
3.0: 0.53 0.14 0.00 0.02 0.23 0.01 0.00
3.2: 0.79 0.21 0.00 0.02 0.35 0.02 0.00
3.4: 0.07 0.02 0.00 0.00 0.03 0.00 0.00
5.2: 0.02 0.00 0.00 0.00 0.00 0.00 0.00
5.4: 0.46 0.00 0.07 0.01 0.04 0.02 0.03
5.6: 1.03 0.00 0.18 0.03 0.12 0.06 0.05
5.8: 1.32 0.00 0.25 0.04 0.17 0.08 0.05
6.0: 1.35 0.00 0.27 0.03 0.19 0.08 0.05
6.2: 1.05 0.00 0.20 0.02 0.15 0.06 0.05
6.4: 0.58 0.00 0.07 0.01 0.07 0.03 0.06
6.6: 0.54 0.00 0.02 0.01 0.04 0.02 0.08
6.8: 0.59 0.00 0.01 0.01 0.04 0.02 0.10
7.0: 0.62 0.00 0.01 0.02 0.04 0.02 0.11
7.2: 0.60 0.00 0.01 0.02 0.04 0.02 0.10
7.4: 0.53 0.00 0.01 0.02 0.03 0.02 0.08
7.6: 0.53 0.00 0.01 0.02 0.04 0.02 0.08

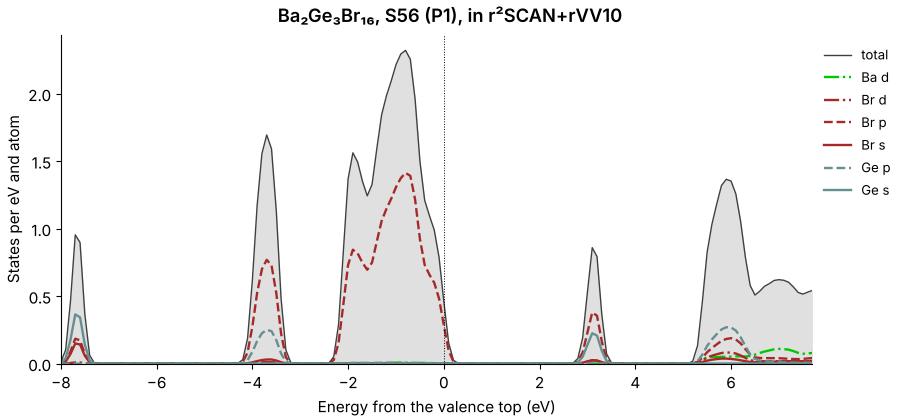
Density of states of S56, smeared by 0.1 eV. The gap on the k-mesh is 2.91 eV. The valence top has most weight on Br p, and the conduction bottom on Br p. No bands along a path were calculated for this cell of 42 atoms.

S6, an ordered state, has 42 atoms in the cell that was calculated.
Its relaxation, from the learned potential's structure, with the volume in Å³/atom, the pressure in GPa, the largest force in eV/Å and the energy in meV/atom above the last step's:
36.647 +0.66 0.279 +1.70
37.385 +0.49 0.276 +1.75
36.968 +0.01 0.021 0.00
Relaxed:
P1; a 8.263, b 10.025, c 19.192, α 78.2, β 86.1, γ 89.2
Ba 0.117 0.868 0.964
Ba 0.601 0.606 0.023
Ba 0.121 0.366 0.967
Ba 0.605 0.103 0.024
Ge 0.834 0.913 0.715
Ge 0.405 0.603 0.274
Ge 0.364 0.881 0.476
Ge 0.317 0.375 0.716
Ge 0.888 0.064 0.274
Ge 0.856 0.373 0.515
Br 0.750 0.391 0.927
Br 0.745 0.891 0.930
Br 0.604 0.799 0.764
Br 0.187 0.552 0.218
Br 0.871 0.890 0.600
Br 0.628 0.240 0.530
Br 0.817 0.137 0.724
Br 0.402 0.466 0.384
Br 0.335 0.136 0.908
Br 0.350 0.923 0.589
Br 0.594 0.758 0.462
Br 0.369 0.084 0.396
Br 0.643 0.558 0.211
Br 0.850 0.088 0.389
Br 0.055 0.815 0.775
Br 0.972 0.580 0.062
Br 0.330 0.640 0.905
Br 0.976 0.080 0.059
Br 0.533 0.423 0.773
Br 0.392 0.332 0.084
Br 0.079 0.416 0.779
Br 0.142 0.759 0.460
Br 0.319 0.514 0.606
Br 0.906 0.840 0.266
Br 0.319 0.152 0.706
Br 0.838 0.509 0.597
Br 0.081 0.238 0.531
Br 0.879 0.505 0.403
Br 0.117 0.178 0.224
Br 0.405 0.828 0.280
Br 0.386 0.835 0.081
Br 0.668 0.161 0.213
Ba has 6 or 7 Br at 3.18–3.59 Å; Ge has 4 Br at 2.27–2.32 Å.
By those neighbours, the Ba polyhedra share edges with one another and form sheets; no two Ge share an anion. All the bonds between cations and anions together form isolated groups and sheets.

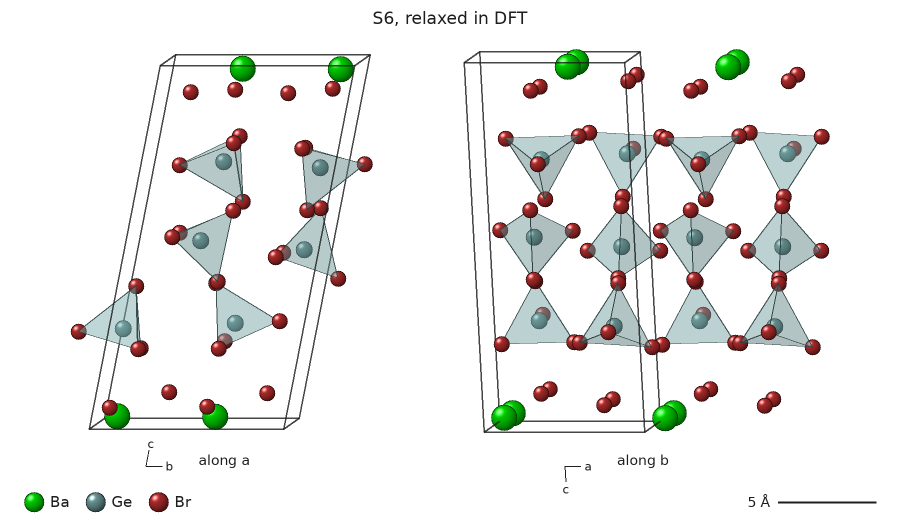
S6, relaxed in DFT, seen along a (left) and along b (right), with its conventional cell outlined. Polyhedra are drawn round Ge, and the bonds of Ba are left out.

Volume 36.97 Å³/atom. Energy +7.1 meV/atom above DFT's lowest, where the learned potential had +2.6 above its own lowest of these.
On the final k-mesh, 3×3×2, the largest force is 0.021 eV/Å.
The gap is 2.83 eV, and the smallest direct one 2.84 eV.
The valence top lies at k = (0.000, 0.333, 0.000) in the calculated cell's axes, and is 99% Br p. Its inverse masses along x, y and z are 0.01, 0.10 and 0.15 per electron mass.
The conduction bottom lies at k = (0.000, 0.000, 0.000) in the calculated cell's axes, and is 55% Br p, 34% Ge s and 8% Br s. Its inverse masses along x, y and z are 1.10, 0.79 and 0.69 per electron mass.
The relaxation and the bands in r²SCAN+rVV10 took 6741 s on 16 CPU cores (Intel(R) Xeon(R) Processor).
In our DFT code, on that code's own k-mesh, r²SCAN without rVV10 gives a gap of 2.85 eV and the hybrid with 31.0% exact exchange 5.04 eV. That share is 1/ε∞, with ε∞ = 3.22 from r²SCAN's linear response for S1, since this one's own ε∞ wasn't calculated. Adding the shift gives 5.02 eV.
The density of states per eV and atom, smeared by 0.1 eV, against the energy in eV from the valence top. An orbital's share counts only what lies in the atoms' spheres. Energies with no states are left out. Columns: total, Ge s, Ge p, Br s, Br p, Br d, Ba d.
-7.8: 0.24 0.09 0.00 0.04 0.05 0.00 0.00
-7.6: 1.04 0.40 0.00 0.16 0.20 0.01 0.00
-7.4: 0.16 0.06 0.00 0.03 0.03 0.00 0.00
-4.2: 0.01 0.00 0.00 0.00 0.01 0.00 0.00
-4.0: 0.36 0.00 0.05 0.01 0.16 0.00 0.00
-3.8: 1.43 0.00 0.20 0.02 0.64 0.01 0.00
-3.6: 1.52 0.00 0.23 0.03 0.69 0.01 0.00
-3.4: 0.90 0.00 0.14 0.02 0.41 0.01 0.00
-3.2: 0.07 0.00 0.01 0.00 0.03 0.00 0.00
-2.2: 0.25 0.00 0.00 0.00 0.13 0.00 0.00
-2.0: 1.30 0.00 0.00 0.00 0.69 0.00 0.00
-1.8: 1.49 0.00 0.01 0.00 0.81 0.00 0.00
-1.6: 1.25 0.00 0.01 0.00 0.69 0.00 0.00
-1.4: 1.44 0.00 0.01 0.00 0.81 0.00 0.00
-1.2: 1.85 0.00 0.00 0.00 1.05 0.00 0.01
-1.0: 2.14 0.00 0.00 0.00 1.25 0.00 0.01
-0.8: 2.41 0.00 0.00 0.00 1.47 0.00 0.01
-0.6: 2.27 0.00 0.00 0.00 1.42 0.00 0.01
-0.4: 1.44 0.00 0.00 0.00 0.89 0.00 0.00
-0.2: 0.87 0.00 0.00 0.00 0.54 0.00 0.00
0.0: 0.41 0.00 0.00 0.00 0.26 0.00 0.00
0.2: 0.03 0.00 0.00 0.00 0.02 0.00 0.00
2.8: 0.09 0.02 0.00 0.00 0.04 0.00 0.00
3.0: 0.52 0.14 0.00 0.02 0.22 0.01 0.00
3.2: 0.63 0.17 0.00 0.02 0.28 0.02 0.00
3.4: 0.18 0.05 0.00 0.01 0.08 0.00 0.00
5.2: 0.10 0.00 0.01 0.00 0.01 0.01 0.01
5.4: 0.50 0.00 0.06 0.01 0.04 0.02 0.04
5.6: 0.92 0.00 0.15 0.03 0.10 0.05 0.05
5.8: 1.21 0.00 0.23 0.03 0.15 0.07 0.04
6.0: 1.23 0.00 0.24 0.03 0.17 0.07 0.05
6.2: 1.16 0.00 0.22 0.03 0.16 0.07 0.06
6.4: 0.83 0.00 0.11 0.02 0.10 0.04 0.08
6.6: 0.52 0.00 0.03 0.01 0.04 0.02 0.08
6.8: 0.57 0.00 0.02 0.01 0.04 0.02 0.09
7.0: 0.53 0.00 0.01 0.01 0.03 0.01 0.09
7.2: 0.52 0.00 0.01 0.02 0.03 0.01 0.08
7.4: 0.53 0.00 0.01 0.02 0.03 0.02 0.09
7.6: 0.49 0.00 0.01 0.02 0.03 0.02 0.08
7.8: 0.49 0.00 0.00 0.01 0.04 0.02 0.08

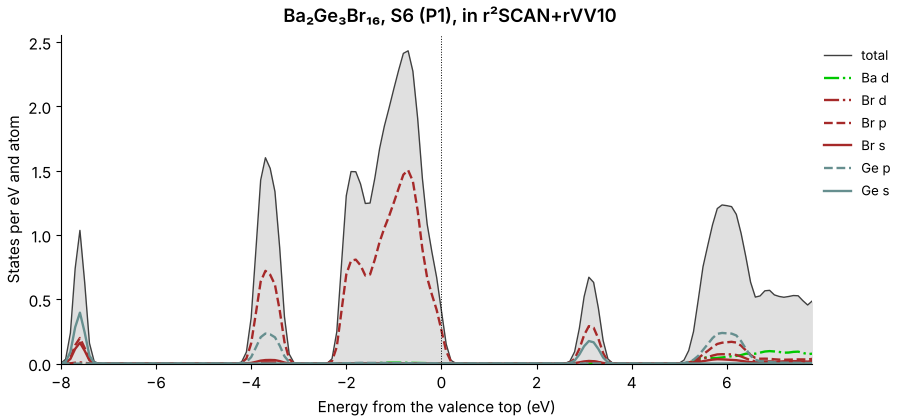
Density of states of S6, smeared by 0.1 eV. The gap on the k-mesh is 2.83 eV. The valence top has most weight on Br p, and the conduction bottom on Br p. No bands along a path were calculated for this cell of 42 atoms.

S7, an ordered state, has 42 atoms in the cell that was calculated.
Its relaxation, from the learned potential's structure, with the volume in Å³/atom, the pressure in GPa, the largest force in eV/Å and the energy in meV/atom above the last step's:
35.737 +0.66 0.276 +1.74
36.456 +0.47 0.275 +1.93
35.888 +0.03 0.032 0.00
Relaxed:
P1; a 9.839, b 9.958, c 17.742, α 89.3, β 84.0, γ 60.8
Ba 0.448 0.889 0.984
Ba 0.430 0.384 0.044
Ba 0.948 0.389 0.954
Ba 0.930 0.884 0.015
Ge 0.344 0.734 0.738
Ge 0.671 0.704 0.375
Ge 0.032 0.373 0.661
Ge 0.034 0.039 0.261
Ge 0.346 0.400 0.338
Ge 0.708 0.067 0.623
Br 0.701 0.692 0.246
Br 0.375 0.734 0.608
Br 0.865 0.279 0.226
Br 0.102 0.225 0.551
Br 0.237 0.398 0.692
Br 0.003 0.038 0.391
Br 0.088 0.809 0.777
Br 0.837 0.779 0.416
Br 0.141 0.375 0.306
Br 0.558 0.166 0.353
Br 0.542 0.993 0.582
Br 0.649 0.301 0.576
Br 0.964 0.899 0.580
Br 0.277 0.547 0.448
Br 0.678 0.080 0.752
Br 0.415 0.519 0.241
Br 0.049 0.541 0.084
Br 0.089 0.087 0.048
Br 0.578 0.035 0.103
Br 0.627 0.566 0.071
Br 0.289 0.686 0.951
Br 0.751 0.207 0.928
Br 0.800 0.738 0.897
Br 0.329 0.232 0.914
Br 0.291 0.963 0.222
Br 0.976 0.859 0.214
Br 0.963 0.254 0.758
Br 0.415 0.872 0.419
Br 0.403 0.913 0.785
Br 0.513 0.494 0.773
Br 0.730 0.470 0.422
Br 0.820 0.606 0.646
Ba has 7 Br at 3.17–3.72 Å; Ge has 4 Br at 2.27–2.31 Å.
By those neighbours, the Ba polyhedra share edges with one another and form sheets; no two Ge share an anion. All the bonds between cations and anions together form isolated groups and sheets.

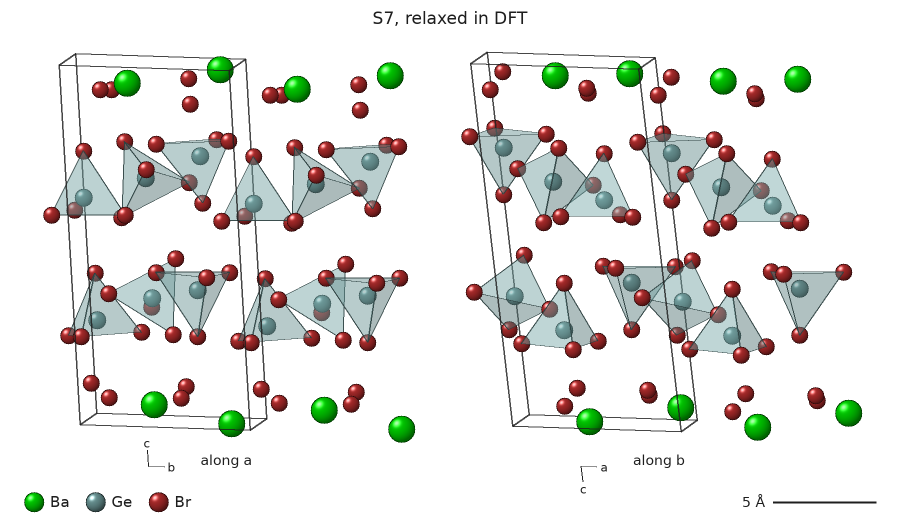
S7, relaxed in DFT, seen along a (left) and along b (right), with its conventional cell outlined. Polyhedra are drawn round Ge, and the bonds of Ba are left out.

Volume 35.89 Å³/atom. Energy +5.2 meV/atom above DFT's lowest, where the learned potential had +3.1 above its own lowest of these.
On the final k-mesh, 3×3×2, the largest force is 0.032 eV/Å.
The gap is 2.69 eV, and the smallest direct one 2.72 eV.
The valence top lies at k = (0.333, 0.333, 0.000) in the calculated cell's axes, and is 98% Br p. Its inverse masses along x, y and z are 0.10, 0.12 and 0.04 per electron mass.
The conduction bottom lies at k = (0.000, 0.000, 0.000) in the calculated cell's axes, and is 55% Br p, 33% Ge s and 8% Br s. Its inverse masses along x, y and z are 0.88, 0.88 and 0.83 per electron mass.
The relaxation and the bands in r²SCAN+rVV10 took 5215 s on 16 CPU cores (AMD EPYC).
In our DFT code, on that code's own k-mesh, r²SCAN without rVV10 gives a gap of 2.72 eV and the hybrid with 31.0% exact exchange 4.88 eV. That share is 1/ε∞, with ε∞ = 3.22 from r²SCAN's linear response for S1, since this one's own ε∞ wasn't calculated. Adding the shift gives 4.85 eV.
The density of states per eV and atom, smeared by 0.1 eV, against the energy in eV from the valence top. An orbital's share counts only what lies in the atoms' spheres. Energies with no states are left out. Columns: total, Ge s, Ge p, Br s, Br p, Br d, Ba d.
-8.0: 0.23 0.09 0.00 0.04 0.05 0.00 0.00
-7.8: 0.85 0.33 0.00 0.13 0.16 0.01 0.00
-7.6: 0.33 0.13 0.00 0.05 0.06 0.00 0.00
-7.4: 0.01 0.00 0.00 0.00 0.00 0.00 0.00
-4.4: 0.02 0.00 0.00 0.00 0.01 0.00 0.00
-4.2: 0.50 0.00 0.07 0.01 0.22 0.00 0.00
-4.0: 1.24 0.00 0.18 0.02 0.55 0.01 0.00
-3.8: 1.34 0.00 0.20 0.03 0.61 0.01 0.00
-3.6: 0.90 0.00 0.14 0.02 0.41 0.01 0.00
-3.4: 0.28 0.00 0.04 0.01 0.13 0.00 0.00
-3.2: 0.01 0.00 0.00 0.00 0.01 0.00 0.00
-2.6: 0.02 0.00 0.00 0.00 0.01 0.00 0.00
-2.4: 0.46 0.00 0.00 0.00 0.24 0.00 0.00
-2.2: 1.10 0.00 0.00 0.00 0.59 0.00 0.00
-2.0: 1.31 0.00 0.01 0.00 0.71 0.00 0.00
-1.8: 1.10 0.00 0.00 0.00 0.61 0.00 0.00
-1.6: 1.28 0.00 0.00 0.00 0.71 0.00 0.00
-1.4: 1.63 0.00 0.00 0.00 0.93 0.00 0.00
-1.2: 2.07 0.00 0.01 0.00 1.21 0.00 0.01
-1.0: 2.31 0.00 0.01 0.00 1.39 0.00 0.01
-0.8: 2.29 0.00 0.00 0.00 1.41 0.00 0.01
-0.6: 1.46 0.00 0.00 0.00 0.90 0.00 0.00
-0.4: 0.90 0.00 0.00 0.00 0.54 0.00 0.00
-0.2: 0.78 0.00 0.00 0.00 0.48 0.00 0.00
0.0: 0.43 0.00 0.00 0.00 0.27 0.00 0.00
0.2: 0.02 0.00 0.00 0.00 0.02 0.00 0.00
2.6: 0.05 0.01 0.00 0.00 0.02 0.00 0.00
2.8: 0.43 0.11 0.00 0.01 0.18 0.01 0.00
3.0: 0.59 0.16 0.00 0.02 0.26 0.02 0.00
3.2: 0.31 0.08 0.00 0.01 0.14 0.01 0.00
3.4: 0.05 0.01 0.00 0.00 0.02 0.00 0.00
5.0: 0.03 0.00 0.00 0.00 0.00 0.00 0.00
5.2: 0.41 0.00 0.07 0.01 0.04 0.02 0.02
5.4: 0.82 0.00 0.15 0.02 0.09 0.05 0.03
5.6: 1.05 0.00 0.18 0.03 0.13 0.06 0.05
5.8: 1.24 0.00 0.22 0.03 0.16 0.07 0.06
6.0: 1.08 0.00 0.18 0.02 0.14 0.06 0.06
6.2: 0.88 0.00 0.15 0.02 0.13 0.05 0.06
6.4: 0.67 0.00 0.08 0.01 0.08 0.03 0.07
6.6: 0.67 0.00 0.03 0.01 0.05 0.02 0.11
6.8: 0.62 0.00 0.01 0.01 0.04 0.02 0.11
7.0: 0.54 0.00 0.01 0.01 0.03 0.02 0.10
7.2: 0.48 0.00 0.01 0.02 0.03 0.01 0.08
7.4: 0.47 0.00 0.01 0.02 0.03 0.02 0.08
7.6: 0.39 0.00 0.00 0.01 0.03 0.01 0.06

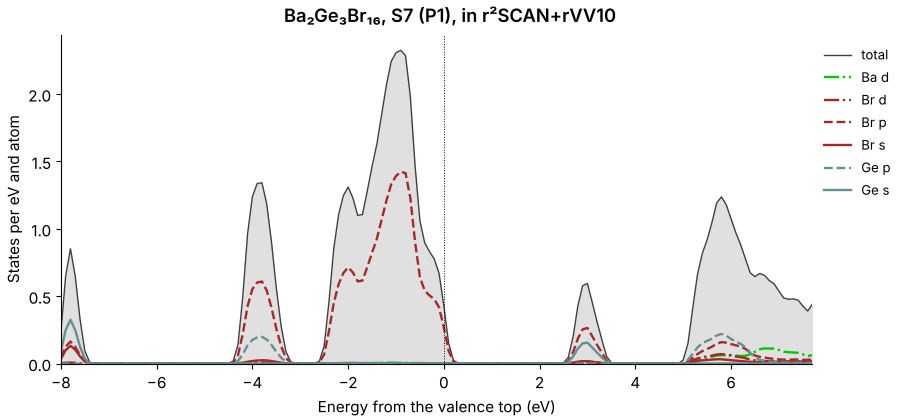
Density of states of S7, smeared by 0.1 eV. The gap on the k-mesh is 2.69 eV. The valence top has most weight on Br p, and the conduction bottom on Br p. No bands along a path were calculated for this cell of 42 atoms.

S8, an ordered state, has 42 atoms in the cell that was calculated.
Its relaxation, from the learned potential's structure, with the volume in Å³/atom, the pressure in GPa, the largest force in eV/Å and the energy in meV/atom above the last step's:
36.788 +0.66 0.284 +1.74
37.528 +0.49 0.284 +1.75
37.202 0.00 0.024 +0.03
37.083 +0.03 0.027 0.00
Relaxed:
P1; a 8.723, b 9.791, c 18.317, α 90.1, β 95.3, γ 90.0
Ba 0.268 0.027 0.456
Ba 0.777 0.801 0.508
Ba 0.768 0.302 0.456
Ba 0.277 0.528 0.508
Ge 0.470 0.383 0.761
Ge 0.069 0.900 0.203
Ge 0.970 0.945 0.761
Ge 0.569 0.430 0.203
Ge 0.445 0.897 0.964
Ge 0.945 0.433 0.963
Br 0.435 0.809 0.572
Br 0.974 0.074 0.549
Br 0.299 0.960 0.268
Br 0.108 0.308 0.394
Br 0.530 0.828 0.856
Br 0.814 0.232 0.945
Br 0.031 0.501 0.855
Br 0.314 0.098 0.946
Br 0.300 0.726 0.007
Br 0.651 0.937 0.048
Br 0.800 0.604 0.006
Br 0.151 0.393 0.048
Br 0.984 0.177 0.755
Br 0.798 0.369 0.268
Br 0.461 0.449 0.880
Br 0.935 0.521 0.572
Br 0.066 0.670 0.189
Br 0.072 0.752 0.414
Br 0.672 0.483 0.711
Br 0.865 0.971 0.262
Br 0.484 0.152 0.755
Br 0.474 0.256 0.549
Br 0.961 0.880 0.880
Br 0.608 0.021 0.394
Br 0.572 0.576 0.415
Br 0.567 0.661 0.189
Br 0.172 0.845 0.712
Br 0.364 0.359 0.262
Br 0.246 0.457 0.695
Br 0.746 0.871 0.695
Br 0.062 0.011 0.093
Br 0.562 0.321 0.092
Ba has 7 Br at 3.22–3.54 Å; Ge has 4 Br at 2.27–2.32 Å.
By those neighbours, the Ba polyhedra share edges with one another and form sheets; no two Ge share an anion. All the bonds between cations and anions together form isolated groups and sheets.

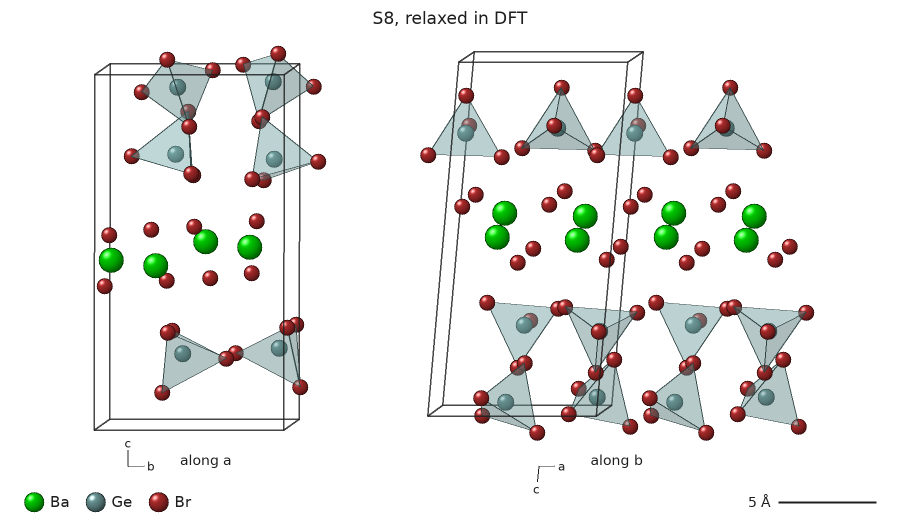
S8, relaxed in DFT, seen along a (left) and along b (right), with its conventional cell outlined. Polyhedra are drawn round Ge, and the bonds of Ba are left out.

Volume 37.08 Å³/atom. Energy +7.3 meV/atom above DFT's lowest, where the learned potential had +3.3 above its own lowest of these.
On the final k-mesh, 3×3×2, the largest force is 0.027 eV/Å.
The gap is 3.00 eV, and the smallest direct one 3.03 eV.
The valence top lies at k = (-0.333, 0.333, 0.500) in the calculated cell's axes, and is 98% Br p. Its inverse masses along x, y and z are 0.27, 0.02 and 0.12 per electron mass.
The conduction bottom lies at k = (0.000, 0.000, 0.000) in the calculated cell's axes, and is 55% Br p, 33% Ge s and 8% Br s. Its inverse masses along x, y and z are 0.72, 0.82 and 0.60 per electron mass.
The relaxation and the bands in r²SCAN+rVV10 took 5484 s on 16 CPU cores (AMD EPYC).
In our DFT code, on that code's own k-mesh, r²SCAN without rVV10 gives a gap of 3.03 eV and the hybrid with 31.0% exact exchange 5.21 eV. That share is 1/ε∞, with ε∞ = 3.22 from r²SCAN's linear response for S1, since this one's own ε∞ wasn't calculated. Adding the shift gives 5.17 eV.
The density of states per eV and atom, smeared by 0.1 eV, against the energy in eV from the valence top. An orbital's share counts only what lies in the atoms' spheres. Energies with no states are left out. Columns: total, Ge s, Ge p, Br s, Br p, Br d, Ba d.
-7.8: 0.12 0.05 0.00 0.02 0.02 0.00 0.00
-7.6: 1.04 0.40 0.00 0.16 0.20 0.01 0.00
-7.4: 0.27 0.10 0.00 0.04 0.05 0.00 0.00
-4.0: 0.26 0.00 0.04 0.00 0.12 0.00 0.00
-3.8: 1.27 0.00 0.18 0.02 0.57 0.01 0.00
-3.6: 1.65 0.00 0.24 0.03 0.75 0.01 0.00
-3.4: 1.01 0.00 0.16 0.02 0.47 0.01 0.00
-3.2: 0.08 0.00 0.01 0.00 0.04 0.00 0.00
-2.2: 0.25 0.00 0.00 0.00 0.13 0.00 0.00
-2.0: 1.09 0.00 0.00 0.00 0.58 0.00 0.00
-1.8: 1.58 0.00 0.01 0.00 0.85 0.00 0.00
-1.6: 1.10 0.00 0.01 0.00 0.61 0.00 0.00
-1.4: 1.42 0.00 0.01 0.00 0.80 0.00 0.00
-1.2: 1.78 0.00 0.01 0.00 1.02 0.00 0.01
-1.0: 2.06 0.00 0.01 0.00 1.19 0.00 0.01
-0.8: 2.23 0.00 0.00 0.00 1.34 0.00 0.01
-0.6: 2.30 0.00 0.00 0.00 1.43 0.00 0.00
-0.4: 1.67 0.00 0.00 0.00 1.04 0.00 0.00
-0.2: 1.04 0.00 0.00 0.00 0.63 0.00 0.00
0.0: 0.59 0.00 0.00 0.00 0.37 0.00 0.00
0.2: 0.04 0.00 0.00 0.00 0.02 0.00 0.00
3.0: 0.24 0.06 0.00 0.01 0.10 0.01 0.00
3.2: 0.97 0.25 0.00 0.03 0.43 0.03 0.00
3.4: 0.21 0.06 0.00 0.01 0.10 0.01 0.00
5.2: 0.01 0.00 0.00 0.00 0.00 0.00 0.00
5.4: 0.32 0.00 0.04 0.01 0.03 0.02 0.03
5.6: 0.88 0.00 0.14 0.02 0.09 0.05 0.05
5.8: 1.21 0.00 0.23 0.03 0.15 0.07 0.05
6.0: 1.38 0.00 0.26 0.04 0.18 0.08 0.06
6.2: 1.07 0.00 0.19 0.02 0.15 0.06 0.06
6.4: 0.81 0.00 0.12 0.02 0.11 0.04 0.06
6.6: 0.65 0.00 0.05 0.01 0.06 0.02 0.09
6.8: 0.60 0.00 0.02 0.01 0.04 0.02 0.11
7.0: 0.52 0.00 0.01 0.01 0.03 0.01 0.09
7.2: 0.54 0.00 0.01 0.02 0.04 0.02 0.09
7.4: 0.53 0.00 0.01 0.02 0.03 0.02 0.09
7.6: 0.49 0.00 0.01 0.02 0.03 0.02 0.08
7.8: 0.55 0.00 0.01 0.01 0.04 0.02 0.08

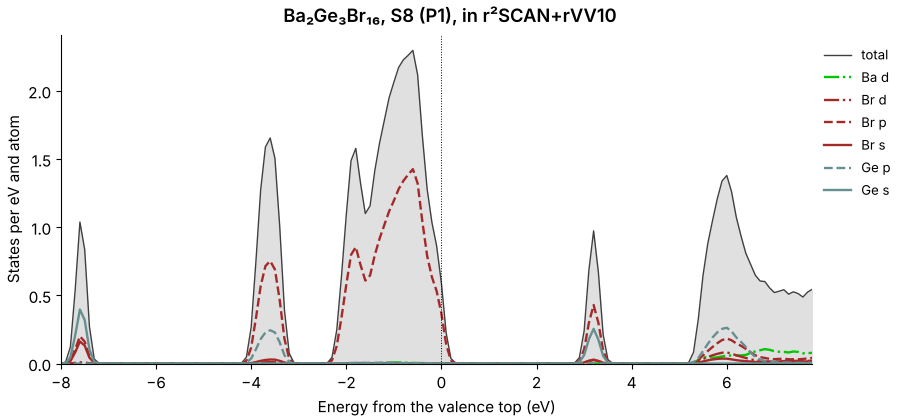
Density of states of S8, smeared by 0.1 eV. The gap on the k-mesh is 3.00 eV. The valence top has most weight on Br p, and the conduction bottom on Br p. No bands along a path were calculated for this cell of 42 atoms.

S81, an ordered state, has 42 atoms in the cell that was calculated.
Relaxed:
P1; a 8.289, b 9.850, c 19.823, α 80.8, β 85.9, γ 88.8
Ba 0.048 0.675 0.028
Ba 0.542 0.416 0.038
Ba 0.068 0.199 0.959
Ba 0.547 0.931 0.004
Ge 0.365 0.368 0.282
Ge 0.746 0.676 0.723
Ge 0.896 0.241 0.484
Ge 0.801 0.830 0.252
Ge 0.236 0.182 0.734
Ge 0.331 0.756 0.501
Br 0.327 0.141 0.077
Br 0.379 0.670 0.103
Br 0.599 0.327 0.217
Br 0.971 0.606 0.780
Br 0.360 0.219 0.382
Br 0.457 0.551 0.489
Br 0.361 0.589 0.301
Br 0.735 0.560 0.632
Br 0.890 0.956 0.063
Br 0.994 0.460 0.463
Br 0.848 0.172 0.383
Br 0.661 0.238 0.553
Br 0.514 0.632 0.791
Br 0.256 0.351 0.641
Br 0.152 0.332 0.220
Br 0.255 0.488 0.933
Br 0.908 0.366 0.081
Br 0.232 0.914 0.920
Br 0.572 0.933 0.209
Br 0.689 0.230 0.927
Br 0.014 0.977 0.238
Br 0.074 0.093 0.541
Br 0.744 0.760 0.367
Br 0.277 0.970 0.704
Br 0.867 0.636 0.204
Br 0.191 0.835 0.407
Br 0.157 0.718 0.596
Br 0.516 0.915 0.515
Br 0.980 0.193 0.788
Br 0.767 0.907 0.684
Br 0.728 0.677 0.948
Br 0.421 0.226 0.808
Ba has 6 or 7 Br at 3.18–3.66 Å; Ge has 4 Br at 2.27–2.31 Å.
By those neighbours, the Ba polyhedra share edges with one another and form sheets; no two Ge share an anion. All the bonds between cations and anions together form isolated groups and sheets.
Volume 37.94 Å³/atom. Energy +10.9 meV/atom above DFT's lowest, where the learned potential had +7.2 above its own lowest of these.
On the final k-mesh, 3×3×2, the largest force is 0.034 eV/Å.
The gap is 2.85 eV, and the smallest direct one 2.89 eV.
The valence top lies at k = (0.000, 0.333, 0.000) in the calculated cell's axes, and is 98% Br p. Its inverse masses along x, y and z are 0.12, 0.19 and 0.06 per electron mass.
The conduction bottom lies at k = (0.000, 0.000, 0.000) in the calculated cell's axes, and is 56% Br p, 34% Ge s, 6% Br s and 3% Br d. Its inverse masses along x, y and z are 0.85, 0.66 and 0.36 per electron mass.
The relaxation and the bands in r²SCAN+rVV10 took 5357 s on 16 CPU cores (AMD EPYC).
In our DFT code, on that code's own k-mesh, r²SCAN without rVV10 gives a gap of 2.87 eV and the hybrid with 31.0% exact exchange 5.07 eV. That share is 1/ε∞, with ε∞ = 3.22 from r²SCAN's linear response for S1, since this one's own ε∞ wasn't calculated. Adding the shift gives 5.06 eV.

S87, an ordered state of polymorph S81, has 42 atoms in the cell that was calculated.
Relaxed:
P1; a 8.289, b 9.875, c 19.913, α 80.5, β 86.5, γ 88.9
Ba 0.118 0.641 0.972
Ba 0.599 0.376 0.029
Ba 0.124 0.150 0.957
Ba 0.612 0.893 0.981
Ge 0.873 0.718 0.735
Ge 0.424 0.370 0.261
Ge 0.346 0.791 0.494
Ge 0.298 0.183 0.713
Ge 0.930 0.870 0.273
Ge 0.778 0.298 0.512
Br 0.756 0.194 0.915
Br 0.758 0.629 0.927
Br 0.666 0.565 0.753
Br 0.222 0.338 0.192
Br 0.946 0.758 0.621
Br 0.684 0.078 0.534
Br 0.796 0.921 0.769
Br 0.417 0.195 0.351
Br 0.305 0.908 0.891
Br 0.221 0.995 0.505
Br 0.476 0.708 0.591
Br 0.530 0.829 0.403
Br 0.672 0.359 0.201
Br 0.940 0.984 0.364
Br 0.098 0.624 0.789
Br 0.977 0.350 0.060
Br 0.343 0.419 0.911
Br 0.956 0.880 0.045
Br 0.515 0.220 0.772
Br 0.406 0.091 0.067
Br 0.066 0.228 0.777
Br 0.164 0.633 0.474
Br 0.303 0.329 0.612
Br 0.905 0.639 0.310
Br 0.297 0.962 0.695
Br 0.824 0.368 0.613
Br 0.012 0.306 0.444
Br 0.597 0.444 0.455
Br 0.161 0.916 0.206
Br 0.401 0.579 0.294
Br 0.411 0.644 0.072
Br 0.706 0.945 0.215
Ba has 6 or 7 Br at 3.18–3.69 Å; Ge has 4 Br at 2.27–2.32 Å.
By those neighbours, the Ba polyhedra share edges with one another and form sheets; no two Ge share an anion. All the bonds between cations and anions together form isolated groups and sheets.
Volume 38.19 Å³/atom. Energy +11.5 meV/atom above DFT's lowest, where the learned potential had +7.3 above its own lowest of these.
On the final k-mesh, 3×3×2, the largest force is 0.028 eV/Å.
The gap is 2.96 eV, and the smallest direct one 2.98 eV.
The valence top lies at k = (0.000, 0.333, 0.000) in the calculated cell's axes, and is 98% Br p. Its inverse masses along x, y and z are 0.04, 0.11 and 0.06 per electron mass.
The conduction bottom lies at k = (0.000, 0.000, 0.000) in the calculated cell's axes, and is 55% Br p, 34% Ge s, 7% Br s and 3% Br d. Its inverse masses along x, y and z are 0.83, 0.78 and 0.36 per electron mass.
The relaxation and the bands in r²SCAN+rVV10 took 4953 s on 16 CPU cores (AMD EPYC).
In our DFT code, on that code's own k-mesh, r²SCAN without rVV10 gives a gap of 2.97 eV and the hybrid with 31.0% exact exchange 5.18 eV. That share is 1/ε∞, with ε∞ = 3.22 from r²SCAN's linear response for S1, since this one's own ε∞ wasn't calculated. Adding the shift gives 5.17 eV.
